# The electronic structure of TbPrHf2F14, state by state

The nominal charges in TbPrHf2F14 are Tb +3, Pr +3, Hf +4 and F -1. A search with a learned interatomic potential found its low states, of which a few were chosen to stand for the rest. The states were relaxed in DFT (VASP 6.6.1, r²SCAN+rVV10, PAW, a cutoff of 600 eV, no spin-orbit coupling and no U), keeping their symmetry. They were picked by the potential's energies, as the lowest states of the close polymorphs and of some unlike ones, with samples of the orderings, so some low states are left out. The relaxations used a coarser k-mesh than the final energies and bands. The 4f electrons of Pr and Tb were held in the core. A structure is given by its space group, its conventional cell in Å and degrees, and one atom of each site, with its Wyckoff position and fractional coordinates. Wave vectors and meshes refer to the primitive cell that was calculated, which isn't always the one printed. An atom's neighbours are those within 1.2 times the distance of its nearest, with each distance scaled by the two atoms' covalent radii, and any within the sum of those radii.

F1-1, one ordering of polymorph F1, has 36 atoms in the cell that was calculated.
Relaxed:
P21; a 9.096, b 5.617, c 11.347, α 90.0, β 107.0, γ 90.0
Tb 2a 0.331 0.036 0.516
Pr 2a 0.173 0.518 0.985
Hf 2a 0.023 0.535 0.300
Hf 2a 0.482 0.024 0.214
F 2a 0.624 0.230 0.339
F 2a 0.549 0.864 0.517
F 2a 0.330 0.018 0.310
F 2a 0.428 0.220 0.700
F 2a 0.066 0.161 0.021
F 2a 0.365 0.498 0.881
F 2a 0.170 0.538 0.199
F 2a 0.392 0.312 0.117
F 2a 0.128 0.256 0.399
F 2a 0.338 0.833 0.080
F 2a 0.169 0.738 0.427
F 2a 0.066 0.333 0.788
F 2a 0.884 0.329 0.172
F 2a 0.865 0.550 0.390
Tb has 8 F at 2.20–2.33 Å; Pr has 8 F at 2.30–2.44 Å; Hf has 6 F at 1.99–2.01 Å.
By those neighbours, the Tb polyhedra share corners with one another and form chains; the Pr polyhedra share corners with one another and form chains; no two Hf share an anion. All the bonds between cations and anions together form a three-dimensional network.
Volume 15.40 Å³/atom. Energy +15.1 meV/atom above DFT's lowest, where the learned potential had 0.0 above its own lowest of these.
On the final k-mesh, 4×3×2, the largest force is 0.004 eV/Å.
The gap is 7.84 eV, and the smallest direct one 7.85 eV.
The valence top lies at k = (0.000, 0.000, 0.000) in the calculated cell's axes, and is 99% F p. Its inverse masses along x, y and z are 0.01, 0.27 and 0.04 per electron mass.
The conduction bottom lies at k = (0.000, 0.000, 0.500) in the calculated cell's axes, and is 68% Hf d, 16% Pr d, 8% F p and 5% Tb d. Its inverse masses along x, y and z are -0.10, 0.42 and 0.33 per electron mass.
The relaxation and the bands in r²SCAN+rVV10 took 28.07 CPU core-hours.

F1-2, one ordering of polymorph F1, has 36 atoms in the cell that was calculated.
Relaxed:
P-1; a 5.627, b 9.097, c 11.330, α 73.0, β 89.9, γ 89.9
Tb 2i 0.260 0.079 0.234
Pr 2i 0.242 0.580 0.735
Hf 2i 0.254 0.736 0.041
Hf 2i 0.243 0.221 0.546
F 2i 0.955 0.128 0.087
F 2i 0.593 0.187 0.268
F 2i 0.736 0.418 0.053
F 2i 0.942 0.311 0.461
F 2i 0.892 0.699 0.770
F 2i 0.445 0.366 0.420
F 2i 0.446 0.174 0.047
F 2i 0.219 0.379 0.636
F 2i 0.031 0.362 0.864
F 2i 0.554 0.409 0.826
F 2i 0.729 0.111 0.864
F 2i 0.758 0.922 0.558
F 2i 0.956 0.925 0.324
F 2i 0.473 0.873 0.354
Tb has 8 F at 2.19–2.36 Å; Pr has 8 F at 2.31–2.43 Å; Hf has 6 F at 1.99–2.01 Å.
By those neighbours, no two Tb share an anion; no two Pr share an anion; no two Hf share an anion. All the bonds between cations and anions together form a three-dimensional network.
Volume 15.41 Å³/atom. Energy +14.4 meV/atom above DFT's lowest, where the learned potential had +0.4 above its own lowest of these.
On the final k-mesh, 4×3×2, the largest force is 0.003 eV/Å.
The gap is 7.87 eV, and the smallest direct one 7.88 eV.
The valence top lies at k = (0.000, 0.000, 0.000) in the calculated cell's axes, and is 99% F p. Its inverse masses along x, y and z are 0.30, 0.01 and 0.05 per electron mass.
The conduction bottom lies at k = (0.000, 0.000, 0.500) in the calculated cell's axes, and is 68% Hf d, 17% Pr d, 8% F p and 4% Tb d. Its inverse masses along x, y and z are 0.43, -0.01 and 0.28 per electron mass.
The relaxation and the bands in r²SCAN+rVV10 took 26.85 CPU core-hours.

F1-SQS, a special quasirandom structure of polymorph F1, has 36 atoms in the cell that was calculated.
Relaxed:
P-1; a 5.624, b 9.098, c 11.326, α 73.0, β 89.9, γ 89.9
Tb 2i 0.260 0.079 0.234
Pr 2i 0.242 0.580 0.735
Hf 2i 0.254 0.736 0.041
Hf 2i 0.243 0.221 0.546
F 2i 0.955 0.128 0.087
F 2i 0.593 0.187 0.268
F 2i 0.736 0.418 0.053
F 2i 0.942 0.311 0.461
F 2i 0.892 0.699 0.770
F 2i 0.445 0.366 0.420
F 2i 0.445 0.175 0.047
F 2i 0.219 0.379 0.636
F 2i 0.032 0.362 0.864
F 2i 0.554 0.409 0.825
F 2i 0.729 0.110 0.864
F 2i 0.757 0.922 0.558
F 2i 0.956 0.925 0.324
F 2i 0.473 0.873 0.354
Tb has 8 F at 2.19–2.36 Å; Pr has 8 F at 2.31–2.43 Å; Hf has 6 F at 1.99–2.01 Å.
By those neighbours, no two Tb share an anion; no two Pr share an anion; no two Hf share an anion. All the bonds between cations and anions together form a three-dimensional network.
Volume 15.39 Å³/atom. Energy +14.4 meV/atom above DFT's lowest, where the learned potential had +0.4 above its own lowest of these.
On the final k-mesh, 4×3×2, the largest force is 0.005 eV/Å.
The gap is 7.87 eV, and the smallest direct one 7.88 eV.
The valence top lies at k = (0.000, 0.000, 0.000) in the calculated cell's axes, and is 99% F p. Its inverse masses along x, y and z are 0.30, 0.01 and 0.05 per electron mass.
The conduction bottom lies at k = (0.000, 0.000, 0.500) in the calculated cell's axes, and is 68% Hf d, 17% Pr d, 8% F p and 4% Tb d. Its inverse masses along x, y and z are 0.43, -0.01 and 0.28 per electron mass.
The relaxation and the bands in r²SCAN+rVV10 took 36.34 CPU core-hours.

F2-3, an ordering of polymorph F2, has 36 atoms in the cell that was calculated.
Its relaxation, from the learned potential's structure, with the volume in Å³/atom, the pressure in GPa, the largest force in eV/Å and the energy in meV/atom above the last step's:
13.956 -0.03 0.271 +1.82
13.678 +1.23 0.267 +1.62
13.776 -0.16 0.086 +0.29
13.803 -0.17 0.041 +0.12
13.776 -0.12 0.029 0.00
Relaxed:
P1; a 5.397, b 9.854, c 10.203, α 76.6, β 74.7, γ 74.1
Tb 0.569 0.279 0.010
Tb 0.640 0.779 0.510
Pr 0.437 0.717 0.983
Pr 0.363 0.217 0.483
Hf 0.856 0.498 0.231
Hf 0.084 0.001 0.266
Hf 0.913 0.998 0.731
Hf 0.147 0.501 0.766
F 0.384 0.874 0.356
F 0.605 0.685 0.176
F 0.895 0.620 0.907
F 0.132 0.381 0.094
F 0.078 0.121 0.406
F 0.624 0.455 0.110
F 0.377 0.112 0.163
F 0.687 0.343 0.356
F 0.217 0.917 0.092
F 0.729 0.589 0.407
F 0.847 0.613 0.664
F 0.114 0.844 0.856
F 0.099 0.634 0.145
F 0.979 0.808 0.334
F 0.376 0.308 0.835
F 0.621 0.134 0.646
F 0.692 0.032 0.383
F 0.310 0.956 0.609
F 0.392 0.531 0.884
F 0.892 0.881 0.594
F 0.328 0.659 0.644
F 0.611 0.900 0.834
F 0.273 0.417 0.592
F 0.774 0.089 0.906
F 0.868 0.159 0.144
F 0.154 0.401 0.334
F 0.033 0.185 0.676
F 0.884 0.374 0.855
Tb has 8 F at 2.23–2.58 Å; Pr has 8 F at 2.31–2.66 Å; Hf has 7 F at 2.01–2.16 Å.
By those neighbours, no two Tb share an anion; no two Pr share an anion; no two Hf share an anion. All the bonds between cations and anions together form a three-dimensional network.

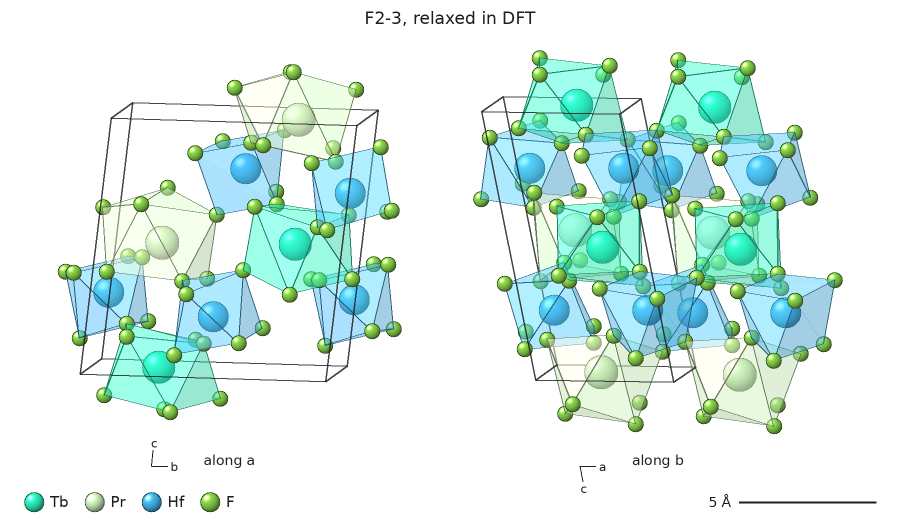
F2-3, relaxed in DFT, seen along a (left) and along b (right), with its conventional cell outlined. Polyhedra are drawn round Tb, Pr and Hf.

Volume 13.78 Å³/atom. Energy +10.5 meV/atom above DFT's lowest, where the learned potential had +8.5 above its own lowest of these.
On the final k-mesh, 5×3×3, the largest force is 0.029 eV/Å.
The gap is 7.72 eV, and the smallest direct one 7.74 eV.
The valence top lies at k = (0.400, 0.000, 0.333) in the calculated cell's axes, and is 99% F p. Its inverse masses along x, y and z are 0.09, 0.06 and 0.08 per electron mass.
The conduction bottom lies at k = (0.000, 0.000, 0.000) in the calculated cell's axes, and is 61% Hf d, 16% Pr d, 14% Tb d and 5% F p. Its inverse masses along x, y and z are 0.34, 0.37 and 0.24 per electron mass.
The relaxation and the bands in r²SCAN+rVV10 took 862 s on 60 CPU cores (AMD EPYC).
The density of states per eV and atom, smeared by 0.1 eV, against the energy in eV from the valence top. An orbital's share counts only what lies in the atoms' spheres. Energies with no states are left out. Columns: total, F p, Pr d, Tb d, Hf s, Hf d.
-3.8: 0.02 0.01 0.00 0.00 0.00 0.00
-3.6: 0.37 0.25 0.01 0.01 0.07 0.01
-3.4: 0.86 0.59 0.02 0.02 0.10 0.05
-3.2: 1.11 0.76 0.02 0.03 0.08 0.08
-3.0: 1.27 0.87 0.01 0.03 0.07 0.08
-2.8: 1.18 0.81 0.01 0.02 0.04 0.08
-2.6: 0.90 0.63 0.01 0.01 0.02 0.06
-2.4: 0.98 0.69 0.01 0.02 0.01 0.04
-2.2: 1.09 0.79 0.01 0.02 0.01 0.03
-2.0: 1.19 0.88 0.01 0.02 0.01 0.02
-1.8: 1.23 0.92 0.01 0.02 0.01 0.01
-1.6: 1.31 1.00 0.01 0.01 0.00 0.01
-1.4: 1.28 0.99 0.01 0.01 0.00 0.01
-1.2: 1.20 0.94 0.00 0.01 0.00 0.01
-1.0: 1.23 0.98 0.00 0.01 0.00 0.01
-0.8: 1.30 1.06 0.00 0.01 0.00 0.01
-0.6: 1.77 1.47 0.00 0.01 0.00 0.01
-0.4: 2.29 1.93 0.01 0.01 0.00 0.00
-0.2: 1.89 1.60 0.00 0.00 0.00 0.00
0.0: 0.84 0.72 0.00 0.00 0.00 0.00
0.2: 0.04 0.03 0.00 0.00 0.00 0.00
7.6: 0.02 0.00 0.00 0.00 0.00 0.01
7.8: 0.28 0.02 0.02 0.02 0.00 0.14
8.0: 0.90 0.08 0.04 0.03 0.00 0.53
8.2: 0.90 0.09 0.03 0.02 0.00 0.56
8.4: 0.14 0.01 0.01 0.00 0.00 0.08
8.6: 0.27 0.03 0.08 0.03 0.00 0.06
8.8: 0.25 0.03 0.07 0.02 0.00 0.05
9.0: 0.31 0.02 0.09 0.04 0.01 0.06
9.2: 0.76 0.06 0.17 0.18 0.01 0.17
9.4: 0.66 0.05 0.10 0.20 0.01 0.15
9.6: 0.31 0.02 0.04 0.07 0.01 0.08
9.8: 0.46 0.04 0.08 0.10 0.02 0.11
10.0: 0.63 0.05 0.14 0.12 0.03 0.13
10.2: 0.70 0.06 0.14 0.17 0.04 0.13
10.4: 0.55 0.05 0.10 0.13 0.03 0.11
10.6: 0.56 0.05 0.12 0.10 0.03 0.13
10.8: 0.59 0.06 0.11 0.11 0.04 0.14
11.0: 0.54 0.05 0.09 0.10 0.03 0.13
11.2: 0.48 0.05 0.08 0.09 0.02 0.12
11.4: 0.43 0.05 0.06 0.08 0.02 0.10
11.6: 0.37 0.05 0.05 0.06 0.02 0.09
11.8: 0.36 0.05 0.03 0.06 0.02 0.08

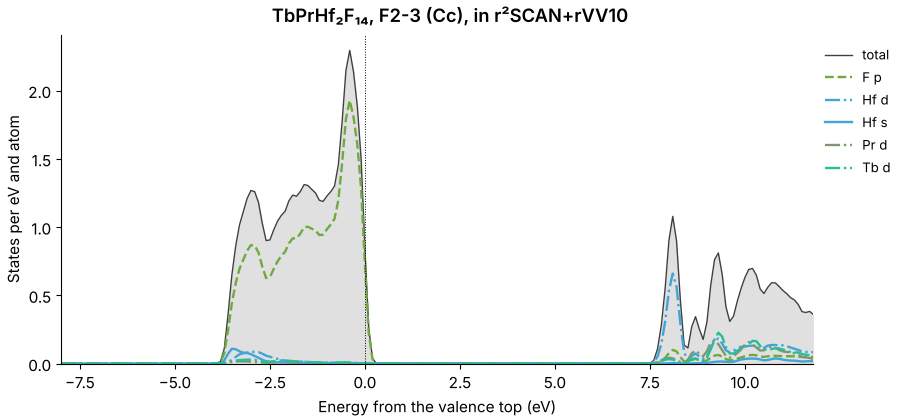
Density of states of F2-3, smeared by 0.1 eV. The gap on the k-mesh is 7.72 eV. The valence top has most weight on F p, and the conduction bottom on Hf d. No bands along a path were calculated for this cell of 36 atoms.

S113, an ordered state, has 36 atoms in the cell that was calculated.
Relaxed:
P2/c; a 5.141, b 15.425, c 6.304, α 90.0, β 90.2, γ 90.0
Tb 2e 0.000 0.390 0.750
Pr 2f 0.500 0.110 0.250
Hf 2f 0.500 0.391 0.250
Hf 2e 0.000 0.115 0.750
F 4g 0.867 0.143 0.047
F 4g 0.659 0.364 0.959
F 4g 0.336 0.136 0.910
F 4g 0.176 0.367 0.071
F 4g 0.266 0.497 0.316
F 4g 0.224 0.008 0.660
F 2e 0.000 0.247 0.750
F 2f 0.500 0.259 0.250
Tb has 7 F at 2.20–2.26 Å; Pr has 7 F at 2.30–2.38 Å; Hf has 7 F at 2.02–2.08 Å.
By those neighbours, no two Tb share an anion; no two Pr share an anion; no two Hf share an anion. All the bonds between cations and anions together form a three-dimensional network.
Volume 13.89 Å³/atom. Energy +16.1 meV/atom above DFT's lowest, where the learned potential had +12.8 above its own lowest of these.
On the final k-mesh, 5×4×2, the largest force is 0.002 eV/Å.
The gap is 7.52 eV, and direct.
The valence top lies at k = (0.000, 0.000, 0.000) in the calculated cell's axes, and is 100% F p. Its inverse masses along x, y and z are 0.16, 0.22 and 0.36 per electron mass.
The conduction bottom lies at k = (0.000, 0.000, 0.000) in the calculated cell's axes, and is 64% Hf d, 16% Pr d and 14% Tb d. Its inverse masses along x, y and z are 0.50, 0.40 and 0.81 per electron mass.
The relaxation and the bands in r²SCAN+rVV10 took 30.8 CPU core-hours.

S16, one ordering of polymorph F2, has 36 atoms in the cell that was calculated.
Its relaxation, from the learned potential's structure, with the volume in Å³/atom, the pressure in GPa, the largest force in eV/Å and the energy in meV/atom above the last step's:
13.815 -0.06 0.027 +0.14
13.541 +1.29 0.030 +1.26
13.801 +0.01 0.011 0.00
Relaxed:
P-1; a 5.379, b 9.825, c 10.238, α 76.8, β 75.2, γ 74.6
Tb 2i 0.634 0.782 0.513
Pr 2i 0.436 0.720 0.986
Hf 2i 0.853 0.498 0.240
Hf 2i 0.080 0.000 0.275
F 2i 0.376 0.866 0.362
F 2i 0.632 0.692 0.172
F 2i 0.886 0.623 0.895
F 2i 0.099 0.120 0.410
F 2i 0.623 0.466 0.113
F 2i 0.384 0.100 0.172
F 2i 0.671 0.340 0.356
F 2i 0.210 0.913 0.101
F 2i 0.717 0.587 0.412
F 2i 0.857 0.610 0.652
F 2i 0.119 0.844 0.852
F 2i 0.119 0.622 0.156
F 2i 0.958 0.812 0.335
F 2i 0.684 0.043 0.390
Tb has 8 F at 2.21–2.64 Å; Pr has 8 F at 2.33–2.61 Å; Hf has 7 F at 2.02–2.14 Å.
By those neighbours, the Tb polyhedra share edges with one another and form isolated groups; the Pr polyhedra share edges with one another and form isolated groups; no two Hf share an anion. All the bonds between cations and anions together form a three-dimensional network.

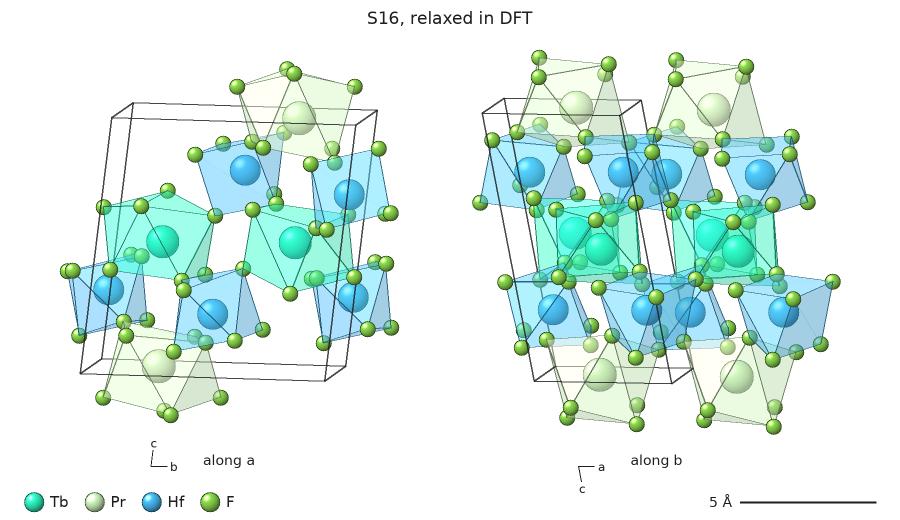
S16, relaxed in DFT, seen along a (left) and along b (right), with its conventional cell outlined. Polyhedra are drawn round Tb, Pr and Hf.

Volume 13.80 Å³/atom. Energy +7.2 meV/atom above DFT's lowest, where the learned potential had +5.9 above its own lowest of these.
On the final k-mesh, 5×3×3, the largest force is 0.010 eV/Å.
The gap is 7.68 eV, and the smallest direct one 7.73 eV.
The valence top lies at k = (0.400, 0.333, 0.000) in the calculated cell's axes, and is 99% F p. Its inverse masses along x, y and z are 0.11, 0.12 and 0.15 per electron mass.
The conduction bottom lies at k = (0.000, 0.000, 0.000) in the calculated cell's axes, and is 60% Hf d, 18% Pr d, 13% Tb d and 5% F p. Its inverse masses along x, y and z are 0.40, 0.36 and 0.28 per electron mass.
The relaxation and the bands in r²SCAN+rVV10 took 26.05 CPU core-hours.
The density of states per eV and atom, smeared by 0.1 eV, against the energy in eV from the valence top. An orbital's share counts only what lies in the atoms' spheres. Energies with no states are left out. Columns: total, F p, Pr d, Tb d, Hf s, Hf d.
-3.8: 0.02 0.02 0.00 0.00 0.00 0.00
-3.6: 0.45 0.31 0.01 0.02 0.09 0.02
-3.4: 0.91 0.62 0.01 0.03 0.11 0.05
-3.2: 1.12 0.77 0.01 0.03 0.08 0.08
-3.0: 1.28 0.88 0.01 0.03 0.07 0.09
-2.8: 1.14 0.78 0.01 0.02 0.04 0.08
-2.6: 0.90 0.63 0.01 0.01 0.02 0.06
-2.4: 0.99 0.70 0.01 0.02 0.01 0.04
-2.2: 1.09 0.79 0.01 0.02 0.01 0.03
-2.0: 1.19 0.88 0.01 0.02 0.01 0.02
-1.8: 1.20 0.90 0.01 0.01 0.01 0.01
-1.6: 1.34 1.02 0.01 0.01 0.00 0.01
-1.4: 1.28 0.99 0.01 0.01 0.00 0.01
-1.2: 1.21 0.95 0.00 0.01 0.00 0.01
-1.0: 1.22 0.98 0.00 0.01 0.00 0.01
-0.8: 1.37 1.12 0.00 0.01 0.00 0.01
-0.6: 1.89 1.57 0.01 0.01 0.00 0.01
-0.4: 2.22 1.87 0.01 0.01 0.00 0.00
-0.2: 1.80 1.53 0.00 0.00 0.00 0.00
0.0: 0.68 0.59 0.00 0.00 0.00 0.00
0.2: 0.02 0.02 0.00 0.00 0.00 0.00
7.6: 0.04 0.00 0.00 0.00 0.00 0.02
7.8: 0.30 0.02 0.03 0.02 0.00 0.15
8.0: 0.92 0.08 0.05 0.03 0.00 0.55
8.2: 0.90 0.09 0.02 0.02 0.00 0.56
8.4: 0.12 0.01 0.02 0.01 0.00 0.05
8.6: 0.31 0.03 0.10 0.02 0.00 0.06
8.8: 0.23 0.02 0.07 0.02 0.00 0.05
9.0: 0.46 0.04 0.16 0.04 0.01 0.09
9.2: 0.51 0.04 0.11 0.11 0.01 0.12
9.4: 0.66 0.05 0.08 0.22 0.01 0.15
9.6: 0.42 0.03 0.07 0.12 0.01 0.09
9.8: 0.51 0.04 0.12 0.09 0.03 0.11
10.0: 0.64 0.06 0.15 0.10 0.03 0.14
10.2: 0.54 0.05 0.10 0.11 0.03 0.12
10.4: 0.51 0.05 0.08 0.13 0.03 0.11
10.6: 0.59 0.06 0.11 0.14 0.03 0.13
10.8: 0.61 0.06 0.12 0.12 0.03 0.14
11.0: 0.53 0.05 0.08 0.10 0.03 0.14
11.2: 0.46 0.05 0.06 0.10 0.02 0.12
11.4: 0.43 0.05 0.05 0.09 0.02 0.11
11.6: 0.40 0.05 0.04 0.07 0.02 0.10
11.8: 0.38 0.05 0.04 0.06 0.02 0.09

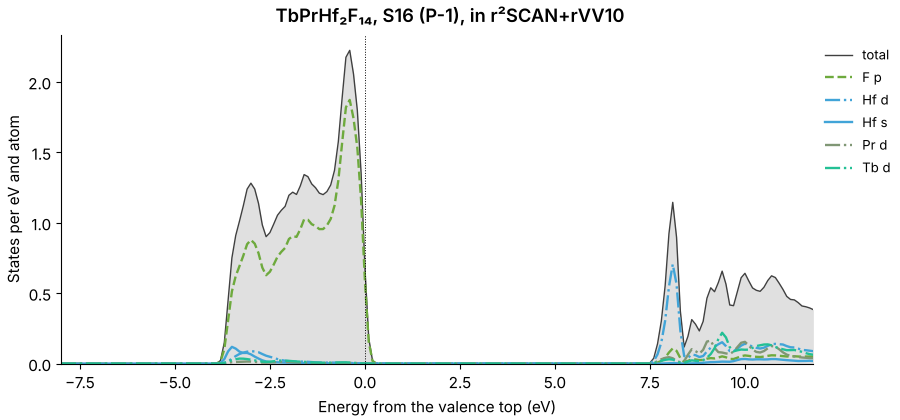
Density of states of S16, smeared by 0.1 eV. The gap on the k-mesh is 7.68 eV. The valence top has most weight on F p, and the conduction bottom on Hf d. No bands along a path were calculated for this cell of 36 atoms.

S179, an ordered state, assigned to no polymorph, has 36 atoms in the cell that was calculated.
Relaxed:
P1; a 5.623, b 9.092, c 11.331, α 73.0, β 89.9, γ 89.9
Tb 0.261 0.065 0.238
Tb 0.739 0.908 0.770
Pr 0.242 0.566 0.738
Pr 0.757 0.407 0.269
Hf 0.254 0.723 0.045
Hf 0.746 0.250 0.962
Hf 0.243 0.207 0.550
Hf 0.757 0.766 0.457
F 0.955 0.114 0.090
F 0.594 0.173 0.272
F 0.736 0.404 0.056
F 0.942 0.297 0.463
F 0.892 0.685 0.773
F 0.446 0.353 0.424
F 0.445 0.162 0.051
F 0.216 0.366 0.639
F 0.264 0.569 0.951
F 0.032 0.348 0.868
F 0.968 0.624 0.140
F 0.555 0.395 0.829
F 0.446 0.578 0.178
F 0.729 0.097 0.867
F 0.059 0.676 0.543
F 0.407 0.799 0.735
F 0.757 0.909 0.561
F 0.044 0.859 0.917
F 0.109 0.289 0.234
F 0.554 0.812 0.956
F 0.556 0.620 0.584
F 0.272 0.876 0.140
F 0.243 0.064 0.446
F 0.956 0.912 0.328
F 0.044 0.061 0.679
F 0.473 0.859 0.358
F 0.527 0.114 0.650
F 0.782 0.607 0.368
Tb has 8 F at 2.18–2.36 Å; Pr has 8 F at 2.31–2.43 Å; Hf has 6 F at 1.99–2.01 Å.
By those neighbours, no two Tb share an anion; no two Pr share an anion; no two Hf share an anion. All the bonds between cations and anions together form a three-dimensional network.
Volume 15.39 Å³/atom. Energy +14.4 meV/atom above DFT's lowest, where the learned potential had +14.7 above its own lowest of these.
On the final k-mesh, 4×3×2, the largest force is 0.040 eV/Å.
The gap is 7.87 eV, and the smallest direct one 7.88 eV.
The valence top lies at k = (0.000, 0.000, 0.000) in the calculated cell's axes, and is 99% F p. Its inverse masses along x, y and z are 0.30, 0.02 and 0.06 per electron mass.
The conduction bottom lies at k = (0.000, 0.000, 0.500) in the calculated cell's axes, and is 68% Hf d, 17% Pr d, 8% F p and 4% Tb d. Its inverse masses along x, y and z are 0.43, -0.01 and 0.29 per electron mass.
The relaxation and the bands in r²SCAN+rVV10 took 42.8 CPU core-hours.

S18, an ordering of polymorph F2, has 36 atoms in the cell that was calculated.
Its relaxation, from the learned potential's structure, with the volume in Å³/atom, the pressure in GPa, the largest force in eV/Å and the energy in meV/atom above the last step's:
13.775 -0.05 0.018 +0.07
13.502 +1.30 0.025 +1.08
13.754 -0.02 0.012 0.00
Relaxed:
C2; a 18.972, b 5.394, c 12.447, α 90.0, β 129.0, γ 90.0
Tb 4c 0.104 0.038 0.738
Pr 4c 0.102 0.965 0.236
Hf 4c 0.887 0.531 0.513
Hf 4c 0.883 0.471 0.022
F 4c 0.137 0.260 0.400
F 4c 0.820 0.714 0.569
F 4c 0.986 0.592 0.837
F 4c 0.013 0.384 0.652
F 4c 0.967 0.845 0.636
F 4c 0.115 0.231 0.591
F 4c 0.900 0.728 0.389
F 4c 0.245 0.520 0.661
F 4c 0.610 0.267 0.076
F 4c 0.402 0.781 0.900
F 4c 0.180 0.302 0.914
F 4c 0.864 0.751 0.109
F 4c 0.958 0.151 0.139
F 4c 0.747 0.976 0.154
Tb has 8 F at 2.22–2.52 Å; Pr has 8 F at 2.32–2.69 Å; Hf has 7 F at 2.03–2.15 Å.
By those neighbours, no two Tb share an anion; no two Pr share an anion; no two Hf share an anion. All the bonds between cations and anions together form a three-dimensional network.

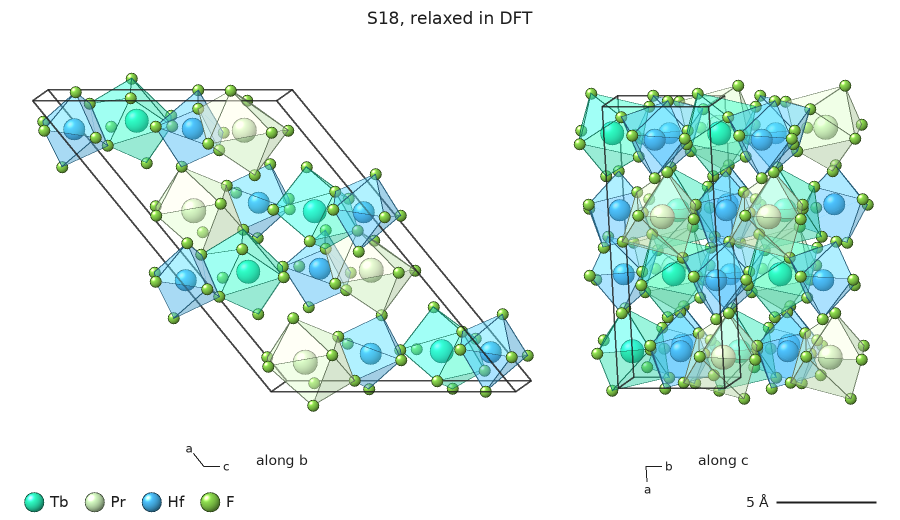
S18, relaxed in DFT, seen along b (left) and along c (right), with its conventional cell outlined. Polyhedra are drawn round Tb, Pr and Hf.

Volume 13.75 Å³/atom. Energy +6.5 meV/atom above DFT's lowest, where the learned potential had +6.1 above its own lowest of these.
On the final k-mesh, 5×3×3, the largest force is 0.011 eV/Å.
The gap is 7.70 eV, and the smallest direct one 7.74 eV.
The valence top lies at k = (-0.400, -0.333, 0.333) in the calculated cell's axes, and is 99% F p. Its inverse masses along x, y and z are 0.05, 0.06 and 0.08 per electron mass.
The conduction bottom lies at k = (0.000, 0.000, 0.000) in the calculated cell's axes, and is 57% Hf d, 26% Pr d, 7% Tb d and 6% F p. Its inverse masses along x, y and z are 0.28, 0.32 and 0.20 per electron mass.
The relaxation and the bands in r²SCAN+rVV10 took 33.8 CPU core-hours.
The density of states per eV and atom, smeared by 0.1 eV, against the energy in eV from the valence top. An orbital's share counts only what lies in the atoms' spheres. Energies with no states are left out. Columns: total, F p, Pr d, Tb d, Hf s, Hf d.
-3.8: 0.02 0.01 0.00 0.00 0.00 0.00
-3.6: 0.40 0.27 0.01 0.01 0.08 0.01
-3.4: 0.89 0.61 0.01 0.03 0.10 0.05
-3.2: 1.09 0.75 0.01 0.03 0.08 0.07
-3.0: 1.30 0.89 0.01 0.03 0.07 0.09
-2.8: 1.14 0.79 0.01 0.02 0.04 0.08
-2.6: 0.89 0.62 0.01 0.01 0.02 0.06
-2.4: 0.98 0.69 0.01 0.02 0.01 0.04
-2.2: 1.08 0.78 0.01 0.02 0.01 0.03
-2.0: 1.20 0.88 0.01 0.02 0.01 0.02
-1.8: 1.20 0.90 0.01 0.01 0.01 0.01
-1.6: 1.33 1.01 0.01 0.01 0.00 0.01
-1.4: 1.28 0.99 0.01 0.01 0.00 0.01
-1.2: 1.18 0.93 0.00 0.01 0.00 0.01
-1.0: 1.20 0.96 0.00 0.01 0.00 0.01
-0.8: 1.33 1.08 0.00 0.01 0.00 0.01
-0.6: 1.81 1.50 0.00 0.01 0.00 0.01
-0.4: 2.33 1.96 0.01 0.01 0.00 0.00
-0.2: 1.88 1.60 0.00 0.00 0.00 0.00
0.0: 0.77 0.66 0.00 0.00 0.00 0.00
0.2: 0.03 0.03 0.00 0.00 0.00 0.00
7.6: 0.04 0.00 0.01 0.00 0.00 0.02
7.8: 0.26 0.02 0.03 0.01 0.00 0.13
8.0: 0.86 0.07 0.05 0.03 0.00 0.50
8.2: 0.96 0.09 0.03 0.02 0.00 0.60
8.4: 0.18 0.02 0.03 0.00 0.00 0.09
8.6: 0.20 0.02 0.06 0.01 0.00 0.05
8.8: 0.31 0.03 0.11 0.04 0.00 0.05
9.0: 0.52 0.04 0.17 0.07 0.01 0.08
9.2: 0.45 0.04 0.12 0.07 0.01 0.11
9.4: 0.51 0.04 0.07 0.13 0.02 0.15
9.6: 0.50 0.04 0.06 0.17 0.01 0.11
9.8: 0.54 0.05 0.13 0.08 0.02 0.12
10.0: 0.57 0.05 0.13 0.09 0.03 0.13
10.2: 0.55 0.05 0.10 0.13 0.03 0.11
10.4: 0.53 0.05 0.08 0.14 0.03 0.11
10.6: 0.62 0.06 0.12 0.14 0.03 0.14
10.8: 0.63 0.06 0.13 0.13 0.04 0.13
11.0: 0.52 0.05 0.07 0.12 0.03 0.12
11.2: 0.46 0.05 0.06 0.10 0.02 0.12
11.4: 0.42 0.05 0.04 0.09 0.02 0.11
11.6: 0.40 0.05 0.04 0.08 0.02 0.10
11.8: 0.40 0.05 0.04 0.07 0.02 0.10

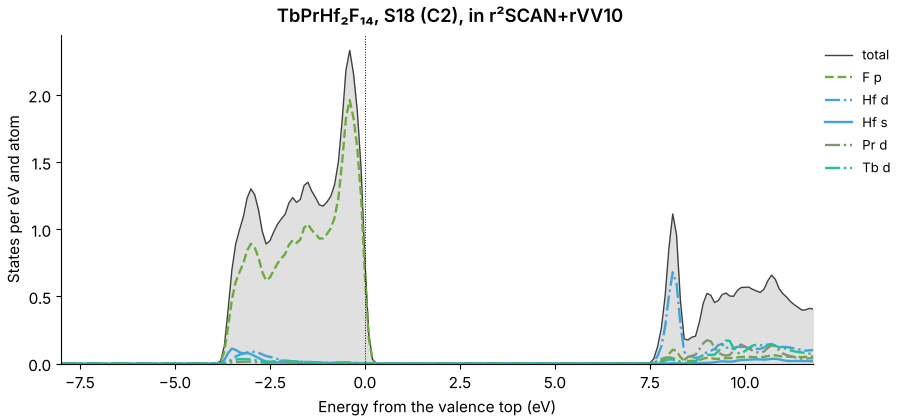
Density of states of S18, smeared by 0.1 eV. The gap on the k-mesh is 7.70 eV. The valence top has most weight on F p, and the conduction bottom on Hf d. No bands along a path were calculated for this cell of 36 atoms.

S19, an ordered state, has 54 atoms in the cell that was calculated.
Relaxed:
P1; a 5.681, b 9.201, c 16.229, α 88.6, β 89.9, γ 90.0
Tb 0.700 0.656 0.661
Tb 0.201 0.007 0.678
Tb 0.699 0.324 0.987
Pr 0.697 0.988 0.325
Pr 0.198 0.342 0.345
Pr 0.201 0.679 0.005
Hf 0.710 0.243 0.536
Hf 0.211 0.094 0.133
Hf 0.709 0.920 0.858
Hf 0.211 0.750 0.478
Hf 0.712 0.579 0.193
Hf 0.210 0.417 0.802
F 0.846 0.220 0.324
F 0.345 0.109 0.348
F 0.452 0.822 0.398
F 0.941 0.504 0.276
F 0.970 0.838 0.403
F 0.460 0.496 0.266
F 0.987 0.005 0.215
F 0.503 0.336 0.450
F 0.698 0.762 0.255
F 0.193 0.567 0.416
F 0.712 0.063 0.469
F 0.214 0.272 0.201
F 0.487 0.019 0.198
F 0.002 0.307 0.476
F 0.892 0.862 0.663
F 0.391 0.800 0.678
F 0.433 0.506 0.720
F 0.926 0.150 0.619
F 0.953 0.507 0.733
F 0.447 0.158 0.604
F 0.985 0.658 0.559
F 0.509 0.018 0.772
F 0.707 0.427 0.597
F 0.197 0.234 0.741
F 0.709 0.732 0.798
F 0.212 0.933 0.542
F 0.490 0.673 0.542
F 0.012 0.981 0.802
F 0.864 0.538 0.987
F 0.377 0.453 0.007
F 0.453 0.171 0.054
F 0.909 0.832 0.946
F 0.970 0.186 0.058
F 0.435 0.845 0.923
F 0.994 0.329 0.887
F 0.504 0.676 0.109
F 0.703 0.103 0.921
F 0.197 0.910 0.072
F 0.713 0.398 0.127
F 0.214 0.602 0.865
F 0.499 0.351 0.864
F 0.001 0.650 0.133
Tb has 8 F at 2.18–2.38 Å; Pr has 8 F at 2.29–2.45 Å; Hf has 6 F at 1.98–2.01 Å.
By those neighbours, the Tb polyhedra share corners with one another and form isolated groups and chains; the Pr polyhedra share corners with one another and form isolated groups and chains; no two Hf share an anion. All the bonds between cations and anions together form a three-dimensional network.
Volume 15.71 Å³/atom. Energy +22.6 meV/atom above DFT's lowest, where the learned potential had +6.2 above its own lowest of these.
On the final k-mesh, 4×3×2, the largest force is 0.035 eV/Å.
The gap is 7.61 eV, and direct to within 0.005 eV.
The valence top lies at k = (0.000, 0.333, 0.000) in the calculated cell's axes, and is 99% F p. Its inverse masses along x, y and z are 0.29, 0.01 and 0.00 per electron mass.
The conduction bottom lies at k = (0.000, 0.000, 0.000) in the calculated cell's axes, and is 67% Hf d, 14% Pr d, 10% Tb d and 6% F p. Its inverse masses along x, y and z are 0.60, 0.21 and 0.50 per electron mass.
The relaxation and the bands in r²SCAN+rVV10 took 2235 s on 60 CPU cores (Intel(R) Xeon(R) Processor).

S20, an ordered state of polymorph S19, has 36 atoms in the cell that was calculated.
Relaxed:
P21; a 9.223, b 5.681, c 11.277, α 90.0, β 107.2, γ 90.0
Tb 2a 0.579 0.062 0.765
Pr 2a 0.924 0.561 0.738
Hf 2a 0.759 0.551 0.040
Hf 2a 0.725 0.049 0.454
F 2a 0.376 0.255 0.091
F 2a 0.793 0.898 0.767
F 2a 0.580 0.049 0.557
F 2a 0.172 0.264 0.454
F 2a 0.301 0.883 0.262
F 2a 0.122 0.560 0.637
F 2a 0.916 0.548 0.951
F 2a 0.130 0.322 0.860
F 2a 0.890 0.347 0.172
F 2a 0.604 0.817 0.331
F 2a 0.399 0.800 0.655
F 2a 0.863 0.262 0.578
F 2a 0.670 0.252 0.953
F 2a 0.607 0.562 0.134
Tb has 8 F at 2.18–2.36 Å; Pr has 8 F at 2.30–2.42 Å; Hf has 6 F at 1.99–2.01 Å.
By those neighbours, no two Tb share an anion; no two Pr share an anion; no two Hf share an anion. All the bonds between cations and anions together form a three-dimensional network.
Volume 15.68 Å³/atom. Energy +22.0 meV/atom above DFT's lowest, where the learned potential had +6.3 above its own lowest of these.
On the final k-mesh, 4×3×2, the largest force is 0.003 eV/Å.
The gap is 7.67 eV, and direct.
The valence top lies at k = (0.000, 0.000, 0.000) in the calculated cell's axes, and is 99% F p. Its inverse masses along x, y and z are 0.01, 0.28 and 0.05 per electron mass.
The conduction bottom lies at k = (0.000, 0.000, 0.000) in the calculated cell's axes, and is 66% Hf d, 15% Pr d, 8% Tb d and 6% F p, 2-fold degenerate or nearly so. Its inverse masses along x, y and z, as a mean over those bands, are 0.28, 0.60 and 0.58 per electron mass.
The relaxation and the bands in r²SCAN+rVV10 took 37.75 CPU core-hours.

S204, an ordered state of polymorph S110, has 36 atoms in the cell that was calculated.
Relaxed:
P1; a 5.606, b 9.125, c 11.313, α 73.2, β 88.5, γ 88.0
Tb 0.011 0.172 0.018
Tb 0.468 0.333 0.488
Pr 0.498 0.835 0.985
Pr 0.059 0.672 0.511
Hf 0.533 0.991 0.293
Hf 0.005 0.030 0.699
Hf 0.523 0.476 0.797
Hf 0.007 0.515 0.207
F 0.230 0.884 0.815
F 0.149 0.943 0.035
F 0.046 0.160 0.812
F 0.322 0.128 0.163
F 0.094 0.411 0.535
F 0.755 0.589 0.668
F 0.741 0.430 0.328
F 0.539 0.631 0.887
F 0.528 0.836 0.199
F 0.286 0.119 0.594
F 0.304 0.339 0.921
F 0.806 0.662 0.081
F 0.736 0.844 0.418
F 0.999 0.873 0.610
F 0.245 0.378 0.317
F 0.677 0.062 0.987
F 0.032 0.668 0.302
F 0.249 0.598 0.706
F 0.456 0.580 0.470
F 0.836 0.074 0.204
F 0.728 0.928 0.800
F 0.544 0.147 0.384
F 0.505 0.334 0.691
F 0.285 0.612 0.103
F 0.250 0.898 0.394
F 0.784 0.173 0.581
F 0.799 0.368 0.895
F 0.968 0.361 0.116
Tb has 8 F at 2.16–2.37 Å; Pr has 8 F at 2.29–2.43 Å; Hf has 6 F at 1.98–2.01 Å.
By those neighbours, no two Tb share an anion; no two Pr share an anion; no two Hf share an anion. All the bonds between cations and anions together form a three-dimensional network.
Volume 15.37 Å³/atom. Energy +29.6 meV/atom above DFT's lowest, where the learned potential had +15.9 above its own lowest of these.
On the final k-mesh, 4×3×2, the largest force is 0.005 eV/Å.
The gap is 7.29 eV, and direct to within 0.005 eV.
The valence top lies at k = (0.000, 0.333, 0.500) in the calculated cell's axes, and is 97% F p. Its inverse masses along x, y and z are 0.02, 0.02 and 0.02 per electron mass.
The conduction bottom lies at k = (0.000, 0.000, 0.000) in the calculated cell's axes, and is 60% Hf d, 15% Pr d, 11% Tb d and 6% F p. Its inverse masses along x, y and z are 0.58, 0.35 and 0.55 per electron mass.
The relaxation and the bands in r²SCAN+rVV10 took 27.36 CPU core-hours.

S207, an ordered state of polymorph S160, has 18 atoms in the cell that was calculated.
Relaxed:
P1; a 5.642, b 6.062, c 8.267, α 102.3, β 95.0, γ 90.5
Tb 0.204 0.647 0.175
Pr 0.820 0.324 0.808
Hf 0.284 0.791 0.707
Hf 0.739 0.174 0.266
F 0.992 0.974 0.692
F 0.005 0.961 0.287
F 0.767 0.119 0.021
F 0.242 0.815 0.950
F 0.574 0.614 0.739
F 0.495 0.405 0.238
F 0.079 0.510 0.665
F 0.996 0.414 0.296
F 0.305 0.736 0.463
F 0.708 0.238 0.508
F 0.477 0.075 0.738
F 0.504 0.917 0.235
F 0.838 0.609 0.044
F 0.198 0.363 0.958
Tb has 8 F at 2.21–2.34 Å; Pr has 8 F at 2.31–2.44 Å; Hf has 6 F at 1.98–2.01 Å.
By those neighbours, no two Tb share an anion; no two Pr share an anion; no two Hf share an anion. All the bonds between cations and anions together form a three-dimensional network.
Volume 15.29 Å³/atom. Energy +30.1 meV/atom above DFT's lowest, where the learned potential had +16.1 above its own lowest of these.
On the final k-mesh, 4×4×3, the largest force is 0.003 eV/Å.
The gap is 7.45 eV, and the smallest direct one 7.46 eV.
The valence top lies at Z, and is 97% F p. Its inverse masses along x, y and z are 0.09, 0.12 and 0.06 per electron mass.
The conduction bottom lies at Γ, and is 63% Hf d, 15% Tb d, 10% Pr d and 6% F p. Its inverse masses along x, y and z are 0.63, 0.84 and 0.23 per electron mass.
The relaxation and the bands in r²SCAN+rVV10 took 7.05 CPU core-hours.

S4, one ordering of polymorph F1, has 36 atoms in the cell that was calculated.
Relaxed:
Pc; a 9.082, b 5.616, c 12.280, α 90.0, β 118.0, γ 90.0
Tb 2a 0.809 0.490 0.484
Pr 2a 0.182 0.009 0.015
Hf 2a 0.727 0.993 0.706
Hf 2a 0.273 0.504 0.793
F 2a 0.291 0.308 0.665
F 2a 0.029 0.641 0.480
F 2a 0.024 0.508 0.691
F 2a 0.726 0.303 0.298
F 2a 0.717 0.794 0.333
F 2a 0.276 0.812 0.712
F 2a 0.481 0.033 0.114
F 2a 0.975 0.986 0.801
F 2a 0.272 0.213 0.886
F 2a 0.726 0.274 0.605
F 2a 0.260 0.689 0.927
F 2a 0.743 0.789 0.577
F 2a 0.522 0.522 0.886
F 2a 0.953 0.844 0.019
Tb has 8 F at 2.19–2.37 Å; Pr has 8 F at 2.30–2.41 Å; Hf has 6 F at 1.99–2.01 Å.
By those neighbours, no two Tb share an anion; no two Pr share an anion; no two Hf share an anion. All the bonds between cations and anions together form a three-dimensional network.
Volume 15.36 Å³/atom. Energy +16.2 meV/atom above DFT's lowest, where the learned potential had +1.5 above its own lowest of these.
On the final k-mesh, 4×3×2, the largest force is 0.003 eV/Å.
The gap is 7.89 eV, and direct to within 0.005 eV.
The valence top lies at k = (0.000, 0.000, 0.000) in the calculated cell's axes, and is 99% F p. Its inverse masses along x, y and z are 0.01, 0.29 and 0.06 per electron mass.
The conduction bottom lies at k = (0.000, 0.333, 0.500) in the calculated cell's axes, and is 72% Hf d, 12% Tb d, 8% F p and 5% Pr d. Its inverse masses along x, y and z are 0.04, 0.26 and 0.12 per electron mass.
The relaxation and the bands in r²SCAN+rVV10 took 37.05 CPU core-hours.

S41, one ordering of polymorph S19, has 18 atoms in the cell that was calculated.
Relaxed:
P1; a 5.680, b 6.115, c 8.279, α 77.9, β 89.9, γ 89.9
Tb 0.436 0.664 0.809
Pr 0.938 0.347 0.183
Hf 0.447 0.810 0.275
Hf 0.948 0.191 0.723
F 0.723 0.443 0.719
F 0.116 0.577 0.961
F 0.952 0.133 0.970
F 0.753 0.647 0.279
F 0.260 0.530 0.289
F 0.227 0.394 0.714
F 0.446 0.750 0.522
F 0.446 0.868 0.027
F 0.705 0.948 0.742
F 0.637 0.083 0.274
F 0.190 0.953 0.719
F 0.165 0.009 0.269
F 0.928 0.251 0.479
F 0.604 0.456 0.023
Tb has 8 F at 2.17–2.40 Å; Pr has 8 F at 2.30–2.41 Å; Hf has 6 F at 1.98–2.01 Å.
By those neighbours, no two Tb share an anion; no two Pr share an anion; no two Hf share an anion. All the bonds between cations and anions together form a three-dimensional network.
Volume 15.62 Å³/atom. Energy +23.6 meV/atom above DFT's lowest, where the learned potential had +7.4 above its own lowest of these.
On the final k-mesh, 4×4×3, the largest force is 0.003 eV/Å.
The gap is 7.67 eV, and the smallest direct one 7.69 eV.
The valence top lies at U, and is 99% F p. Its inverse masses along x, y and z are 0.28, 0.05 and 0.02 per electron mass.
The conduction bottom lies at Γ, and is 71% Hf d, 18% Tb d and 7% F p. Its inverse masses along x, y and z are 0.57, 0.66 and 0.05 per electron mass.
The relaxation and the bands in r²SCAN+rVV10 took 6.4 CPU core-hours.

S42, an ordered state, has 36 atoms in the cell that was calculated.
Its relaxation, from the learned potential's structure, with the volume in Å³/atom, the pressure in GPa, the largest force in eV/Å and the energy in meV/atom above the last step's:
13.262 -0.15 0.286 +3.50
13.051 +0.22 0.291 +2.16
12.884 +0.17 0.187 +0.72
12.724 +0.05 0.075 +0.03
12.801 -0.07 0.040 0.00
Relaxed:
C2; a 19.929, b 4.698, c 12.812, α 90.0, β 129.8, γ 90.0
Tb 4c 0.110 0.475 0.753
Pr 4c 0.110 0.467 0.254
Hf 4c 0.885 0.958 0.506
Hf 4c 0.879 0.972 0.008
F 4c 0.152 0.563 0.472
F 4c 0.863 0.999 0.646
F 4c 0.010 0.185 0.909
F 4c 0.995 0.736 0.594
F 4c 0.985 0.223 0.670
F 4c 0.154 0.743 0.663
F 4c 0.910 0.228 0.412
F 4c 0.241 0.079 0.619
F 4c 0.659 0.683 0.161
F 4c 0.145 0.911 0.857
F 4c 0.847 0.365 0.039
F 4c 0.978 0.708 0.172
F 4c 0.591 0.201 0.078
F 4c 0.749 0.359 0.125
Tb has 7 F at 2.22–2.32 Å; Pr has 8 F at 2.32–2.70 Å; Hf has 7 F at 2.01–2.14 Å.
By those neighbours, no two Tb share an anion; the Pr polyhedra share corners with one another and form chains; no two Hf share an anion. All the bonds between cations and anions together form a three-dimensional network.

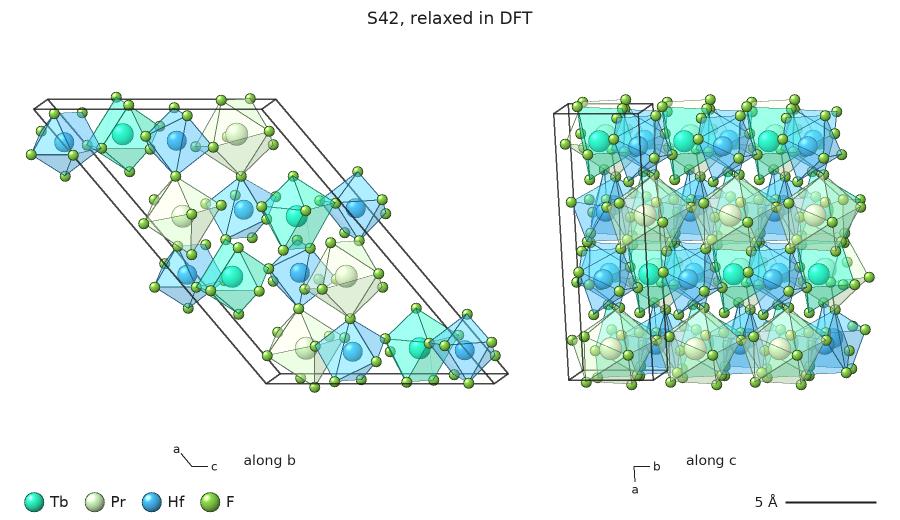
S42, relaxed in DFT, seen along b (left) and along c (right), with its conventional cell outlined. Polyhedra are drawn round Tb, Pr and Hf.

Volume 12.80 Å³/atom. Energy +0.4 meV/atom above DFT's lowest, where the learned potential had +7.4 above its own lowest of these.
On the final k-mesh, 5×3×3, the largest force is 0.042 eV/Å.
The gap is 7.60 eV, and direct.
The valence top lies at k = (0.000, 0.333, 0.333) in the calculated cell's axes, and is 99% F p, 2-fold degenerate or nearly so. Its inverse masses along x, y and z, as a mean over those bands, are 0.06, 0.21 and 0.09 per electron mass.
The conduction bottom lies at k = (0.000, 0.333, 0.333) in the calculated cell's axes, and is 74% Hf d, 9% F p, 6% Tb d and 6% Pr d. Its inverse masses along x, y and z are 0.36, 0.04 and 0.20 per electron mass.
The relaxation and the bands in r²SCAN+rVV10 took 1038 s on 60 CPU cores (Intel(R) Xeon(R) Processor).
The bands nearest the valence top, in eV from it:
Γ: -0.31 -0.30 -0.23 -0.18 -0.04 -0.02 -0.01 -0.01 7.68 7.76 7.81 7.85 7.96 8.00 8.05 8.08
C: -0.34 -0.31 -0.30 -0.23 -0.22 -0.20 -0.19 -0.09 7.69 7.77 7.85 7.86 7.90 7.96 7.99 8.02
C_2: -0.34 -0.31 -0.30 -0.23 -0.22 -0.20 -0.19 -0.09 7.69 7.77 7.85 7.86 7.90 7.96 7.99 8.02
Y_2: -0.30 -0.28 -0.27 -0.18 -0.06 -0.04 0.00 0.00 7.58 7.74 7.76 7.93 7.98 8.00 8.06 8.07
M_2: -0.33 -0.32 -0.24 -0.20 -0.04 -0.03 -0.02 -0.01 7.63 7.72 7.83 7.91 7.94 7.98 8.07 8.09
D: -0.35 -0.32 -0.27 -0.25 -0.22 -0.22 -0.15 -0.11 7.73 7.75 7.86 7.86 7.91 7.92 8.00 8.00
D_2: -0.35 -0.32 -0.27 -0.25 -0.22 -0.22 -0.15 -0.11 7.73 7.75 7.86 7.86 7.91 7.92 8.00 8.00
A: -0.32 -0.27 -0.23 -0.20 -0.07 -0.04 -0.01 -0.01 7.70 7.73 7.83 7.88 7.92 7.96 8.05 8.07
L_2: -0.34 -0.31 -0.28 -0.25 -0.23 -0.20 -0.18 -0.09 7.70 7.80 7.83 7.88 7.89 7.93 7.99 8.01
V_2: -0.33 -0.32 -0.29 -0.25 -0.23 -0.21 -0.15 -0.11 7.70 7.76 7.84 7.88 7.91 7.94 8.00 8.01
0.2 of the way from Γ to C: -0.34 -0.29 -0.23 -0.20 -0.07 -0.04 -0.04 0.00 7.67 7.76 7.83 7.86 7.97 8.00 8.02 8.08
0.4 of the way from Γ to C: -0.36 -0.29 -0.24 -0.23 -0.12 -0.10 -0.09 -0.02 7.65 7.76 7.87 7.87 7.96 7.98 8.03 8.05
0.6 of the way from Γ to C: -0.34 -0.31 -0.25 -0.23 -0.19 -0.16 -0.14 -0.06 7.65 7.78 7.86 7.89 7.93 7.95 8.02 8.03
0.8 of the way from Γ to C: -0.33 -0.31 -0.29 -0.23 -0.23 -0.19 -0.18 -0.09 7.67 7.79 7.84 7.89 7.90 7.95 8.01 8.01
0.2 of the way from C_2 to Y_2: -0.35 -0.32 -0.31 -0.20 -0.18 -0.17 -0.16 -0.08 7.67 7.75 7.86 7.88 7.91 7.93 8.00 8.05
0.4 of the way from C_2 to Y_2: -0.36 -0.33 -0.30 -0.16 -0.16 -0.12 -0.11 -0.07 7.63 7.75 7.88 7.90 7.91 7.94 8.02 8.06
0.6 of the way from C_2 to Y_2: -0.35 -0.30 -0.29 -0.17 -0.12 -0.09 -0.06 -0.03 7.60 7.75 7.82 7.91 7.96 7.98 8.04 8.06
0.8 of the way from C_2 to Y_2: -0.33 -0.28 -0.28 -0.18 -0.08 -0.06 -0.02 -0.01 7.59 7.76 7.76 7.92 7.99 7.99 8.06 8.07
0.2 of the way from Y_2 to Γ: -0.30 -0.28 -0.26 -0.18 -0.06 -0.04 0.00 0.00 7.59 7.75 7.77 7.92 7.97 8.01 8.06 8.06
0.4 of the way from Y_2 to Γ: -0.30 -0.29 -0.24 -0.19 -0.05 -0.04 0.00 0.00 7.61 7.76 7.78 7.91 7.96 8.02 8.05 8.06
0.6 of the way from Y_2 to Γ: -0.31 -0.29 -0.23 -0.19 -0.05 -0.03 -0.01 0.00 7.63 7.78 7.79 7.88 7.95 8.01 8.05 8.06
0.8 of the way from Y_2 to Γ: -0.31 -0.29 -0.23 -0.18 -0.04 -0.02 -0.01 -0.01 7.66 7.77 7.80 7.86 7.95 8.00 8.05 8.07
0.2 of the way from Γ to M_2: -0.31 -0.30 -0.23 -0.18 -0.04 -0.02 -0.01 -0.01 7.67 7.77 7.80 7.86 7.96 8.00 8.04 8.08
0.4 of the way from Γ to M_2: -0.33 -0.30 -0.23 -0.19 -0.04 -0.02 -0.02 -0.01 7.65 7.76 7.81 7.87 7.97 7.99 8.04 8.09
0.6 of the way from Γ to M_2: -0.33 -0.31 -0.24 -0.19 -0.04 -0.02 -0.02 -0.01 7.64 7.74 7.82 7.88 7.97 7.98 8.05 8.09
0.8 of the way from Γ to M_2: -0.33 -0.32 -0.24 -0.20 -0.04 -0.03 -0.02 -0.01 7.63 7.72 7.83 7.90 7.95 7.98 8.06 8.09
0.2 of the way from M_2 to D: -0.33 -0.32 -0.24 -0.20 -0.06 -0.05 -0.03 -0.02 7.64 7.72 7.82 7.92 7.94 7.99 8.06 8.08
0.4 of the way from M_2 to D: -0.35 -0.32 -0.25 -0.20 -0.11 -0.10 -0.07 -0.05 7.67 7.71 7.83 7.90 7.97 8.00 8.02 8.05
0.6 of the way from M_2 to D: -0.37 -0.31 -0.26 -0.22 -0.15 -0.15 -0.11 -0.09 7.71 7.71 7.85 7.88 7.96 7.96 7.99 8.03
0.8 of the way from M_2 to D: -0.36 -0.31 -0.26 -0.25 -0.20 -0.18 -0.14 -0.11 7.72 7.74 7.87 7.87 7.92 7.92 7.99 8.01
0.2 of the way from D_2 to A: -0.35 -0.32 -0.27 -0.26 -0.21 -0.20 -0.14 -0.10 7.71 7.74 7.85 7.87 7.92 7.94 8.00 8.01
0.4 of the way from D_2 to A: -0.35 -0.34 -0.26 -0.23 -0.18 -0.16 -0.10 -0.08 7.70 7.73 7.85 7.87 7.95 7.95 8.01 8.02
0.6 of the way from D_2 to A: -0.34 -0.32 -0.24 -0.21 -0.13 -0.11 -0.06 -0.05 7.70 7.72 7.86 7.87 7.94 7.97 8.01 8.04
0.8 of the way from D_2 to A: -0.33 -0.28 -0.23 -0.21 -0.09 -0.06 -0.03 -0.02 7.71 7.71 7.84 7.87 7.92 7.97 8.04 8.06
0.2 of the way from A to Γ: -0.31 -0.28 -0.23 -0.20 -0.06 -0.04 -0.01 -0.01 7.70 7.73 7.82 7.87 7.92 7.96 8.05 8.07
0.4 of the way from A to Γ: -0.31 -0.28 -0.23 -0.19 -0.06 -0.04 -0.01 -0.01 7.69 7.74 7.82 7.87 7.94 7.97 8.05 8.07
0.6 of the way from A to Γ: -0.31 -0.29 -0.23 -0.18 -0.05 -0.03 -0.01 -0.01 7.68 7.75 7.81 7.86 7.95 7.98 8.05 8.08
0.8 of the way from A to Γ: -0.31 -0.30 -0.23 -0.18 -0.04 -0.02 -0.01 -0.01 7.68 7.76 7.81 7.85 7.96 7.99 8.05 8.08
0.2 of the way from L_2 to Γ: -0.35 -0.30 -0.27 -0.26 -0.21 -0.18 -0.16 -0.09 7.68 7.79 7.84 7.89 7.91 7.93 7.99 8.02
0.4 of the way from L_2 to Γ: -0.34 -0.30 -0.26 -0.23 -0.17 -0.15 -0.12 -0.06 7.67 7.76 7.85 7.91 7.92 7.95 8.01 8.04
0.6 of the way from L_2 to Γ: -0.35 -0.30 -0.24 -0.22 -0.12 -0.10 -0.08 -0.02 7.66 7.75 7.84 7.89 7.95 7.99 8.02 8.06
0.8 of the way from L_2 to Γ: -0.32 -0.30 -0.23 -0.19 -0.07 -0.04 -0.04 0.00 7.67 7.76 7.82 7.86 7.97 8.00 8.02 8.08
0.2 of the way from Γ to V_2: -0.33 -0.29 -0.23 -0.19 -0.07 -0.04 -0.03 0.00 7.66 7.76 7.82 7.86 7.97 8.00 8.02 8.08
0.4 of the way from Γ to V_2: -0.36 -0.29 -0.25 -0.22 -0.12 -0.10 -0.07 -0.02 7.65 7.76 7.84 7.89 7.96 7.99 8.02 8.05
0.6 of the way from Γ to V_2: -0.35 -0.32 -0.27 -0.21 -0.17 -0.16 -0.12 -0.06 7.65 7.76 7.85 7.92 7.93 7.95 8.01 8.03
0.8 of the way from Γ to V_2: -0.33 -0.32 -0.29 -0.23 -0.21 -0.19 -0.14 -0.10 7.68 7.77 7.85 7.89 7.91 7.94 8.00 8.01
The density of states per eV and atom, smeared by 0.1 eV, against the energy in eV from the valence top. An orbital's share counts only what lies in the atoms' spheres. Energies with no states are left out. Columns: total, F p, Pr d, Tb s, Tb d, Hf s, Hf d.
-4.0: 0.04 0.02 0.00 0.00 0.00 0.01 0.00
-3.8: 0.46 0.31 0.01 0.01 0.02 0.07 0.02
-3.6: 0.96 0.65 0.01 0.01 0.03 0.11 0.06
-3.4: 1.05 0.71 0.01 0.01 0.03 0.08 0.07
-3.2: 1.15 0.78 0.01 0.00 0.02 0.06 0.07
-3.0: 1.09 0.75 0.01 0.00 0.02 0.04 0.07
-2.8: 0.96 0.67 0.01 0.00 0.01 0.02 0.06
-2.6: 0.91 0.64 0.01 0.00 0.02 0.01 0.04
-2.4: 1.14 0.82 0.01 0.00 0.02 0.01 0.03
-2.2: 1.29 0.95 0.01 0.00 0.02 0.01 0.02
-2.0: 1.34 1.00 0.01 0.00 0.02 0.01 0.02
-1.8: 1.31 1.00 0.01 0.00 0.01 0.01 0.02
-1.6: 1.19 0.92 0.01 0.00 0.01 0.00 0.01
-1.4: 1.18 0.93 0.00 0.00 0.01 0.00 0.01
-1.2: 1.22 0.98 0.00 0.00 0.01 0.00 0.01
-1.0: 1.41 1.15 0.00 0.00 0.01 0.00 0.01
-0.8: 1.58 1.31 0.00 0.00 0.01 0.00 0.01
-0.6: 1.57 1.32 0.00 0.00 0.00 0.00 0.00
-0.4: 1.68 1.42 0.00 0.00 0.00 0.00 0.00
-0.2: 1.25 1.06 0.00 0.00 0.00 0.00 0.00
0.0: 0.56 0.48 0.00 0.00 0.00 0.00 0.00
0.2: 0.03 0.02 0.00 0.00 0.00 0.00 0.00
7.4: 0.01 0.00 0.00 0.00 0.00 0.00 0.01
7.6: 0.27 0.02 0.01 0.00 0.01 0.00 0.16
7.8: 0.83 0.07 0.04 0.00 0.02 0.01 0.50
8.0: 0.98 0.10 0.03 0.00 0.02 0.02 0.61
8.2: 0.14 0.01 0.00 0.00 0.00 0.00 0.09
8.4: 0.02 0.00 0.01 0.00 0.00 0.00 0.01
8.6: 0.35 0.03 0.15 0.00 0.01 0.00 0.07
8.8: 0.37 0.03 0.14 0.00 0.03 0.00 0.08
9.0: 0.46 0.03 0.10 0.00 0.10 0.01 0.13
9.2: 0.51 0.04 0.12 0.00 0.10 0.01 0.12
9.4: 0.66 0.05 0.14 0.01 0.19 0.02 0.12
9.6: 0.62 0.05 0.12 0.00 0.19 0.02 0.12
9.8: 0.64 0.06 0.17 0.00 0.14 0.02 0.12
10.0: 0.67 0.06 0.16 0.01 0.12 0.03 0.16
10.2: 0.65 0.07 0.13 0.01 0.11 0.02 0.18
10.4: 0.54 0.06 0.11 0.00 0.09 0.03 0.14
10.6: 0.48 0.05 0.09 0.01 0.11 0.03 0.10
10.8: 0.45 0.05 0.05 0.01 0.15 0.03 0.09
11.0: 0.51 0.06 0.04 0.01 0.16 0.03 0.11
11.2: 0.41 0.05 0.04 0.01 0.11 0.02 0.11
11.4: 0.41 0.05 0.04 0.01 0.08 0.03 0.10
11.6: 0.38 0.05 0.04 0.01 0.07 0.03 0.09
11.8: 0.30 0.04 0.02 0.01 0.06 0.02 0.08
12.0: 0.33 0.05 0.02 0.01 0.05 0.02 0.11
12.2: 0.29 0.05 0.02 0.01 0.04 0.02 0.11
12.4: 0.27 0.04 0.02 0.01 0.03 0.02 0.09
12.6: 0.31 0.05 0.02 0.02 0.04 0.02 0.09
12.8: 0.25 0.04 0.01 0.02 0.04 0.02 0.07
13.0: 0.21 0.03 0.01 0.06 0.02 0.02 0.04
13.2: 0.26 0.03 0.01 0.57 0.01 0.02 0.02
13.4: 0.55 0.03 0.01 2.89 0.01 0.02 0.01
13.6: 0.21 0.02 0.00 0.60 0.01 0.02 0.01
13.8: 0.18 0.02 0.00 0.04 0.01 0.03 0.01
14.0: 0.15 0.02 0.00 0.02 0.01 0.02 0.01

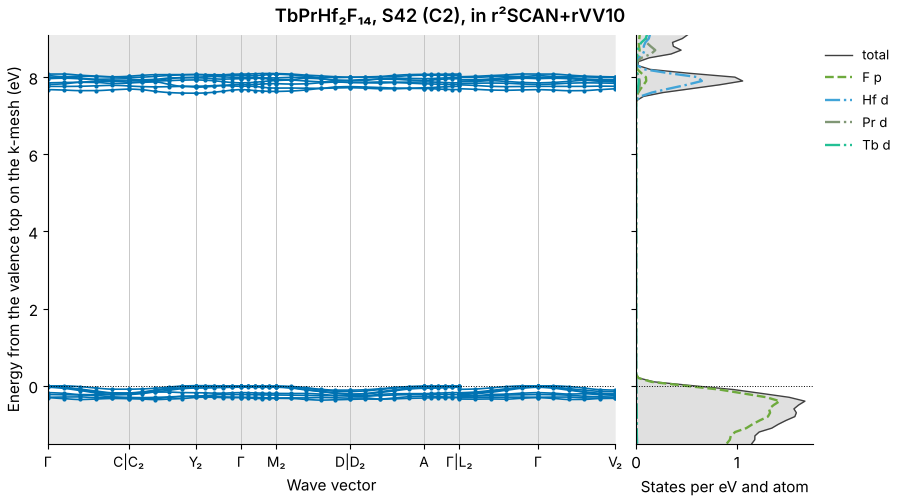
Bands and density of states of S42, in its cell of 36 atoms. The gap is 7.60 eV and direct. The valence top lies at k = (0.00, 0.33, 0.33) in the calculated cell's axes with most weight on F p, and the conduction bottom at k = (0.00, 0.33, 0.33) in the calculated cell's axes with most on Hf d. Dots are calculated levels and lines join them in order of energy; only 16 bands round the valence top were kept, and any others lie in the grey areas.

S47, one ordering of polymorph S19, has 36 atoms in the cell that was calculated.
Relaxed:
P1; a 8.401, b 8.412, c 9.184, α 69.6, β 69.6, γ 85.7
Tb 0.803 0.728 0.815
Tb 0.016 0.457 0.188
Pr 0.521 0.951 0.185
Pr 0.293 0.238 0.815
Hf 0.322 0.769 0.731
Hf 0.982 0.930 0.282
Hf 0.821 0.267 0.719
Hf 0.485 0.432 0.271
F 0.215 0.940 0.290
F 0.722 0.814 0.027
F 0.073 0.031 0.035
F 0.085 0.807 0.720
F 0.313 0.541 0.712
F 0.436 0.661 0.290
F 0.420 0.856 0.485
F 0.216 0.671 0.978
F 0.494 0.200 0.258
F 0.826 0.501 0.731
F 0.745 0.930 0.285
F 0.054 0.253 0.731
F 0.894 0.826 0.529
F 0.931 0.540 0.973
F 0.718 0.441 0.282
F 0.206 0.328 0.038
F 0.586 0.533 0.024
F 0.589 0.319 0.707
F 0.809 0.031 0.716
F 0.943 0.167 0.289
F 0.921 0.362 0.473
F 0.724 0.174 0.966
F 0.992 0.699 0.260
F 0.318 0.008 0.722
F 0.247 0.433 0.268
F 0.554 0.760 0.750
F 0.396 0.333 0.516
F 0.433 0.035 0.962
Tb has 8 F at 2.18–2.39 Å; Pr has 8 F at 2.28–2.44 Å; Hf has 6 F at 1.98–2.02 Å.
By those neighbours, the Tb polyhedra share corners with one another and form isolated groups; the Pr polyhedra share corners with one another and form isolated groups; no two Hf share an anion. All the bonds between cations and anions together form a three-dimensional network.
Volume 15.81 Å³/atom. Energy +25.6 meV/atom above DFT's lowest, where the learned potential had +7.8 above its own lowest of these.
On the final k-mesh, 3×3×3, the largest force is 0.004 eV/Å.
The gap is 7.64 eV, and the smallest direct one 7.65 eV.
The valence top lies at k = (0.333, 0.333, 0.333) in the calculated cell's axes, and is 99% F p. Its inverse masses along x, y and z are 0.05, 0.05 and -0.01 per electron mass.
The conduction bottom lies at k = (0.000, 0.000, 0.000) in the calculated cell's axes, and is 66% Hf d, 14% Pr d, 9% Tb d and 6% F p. Its inverse masses along x, y and z are 0.71, 0.71 and 0.16 per electron mass.
The relaxation and the bands in r²SCAN+rVV10 took 29.97 CPU core-hours.

S48, an ordered state, has 36 atoms in the cell that was calculated.
Its relaxation, from the learned potential's structure, with the volume in Å³/atom, the pressure in GPa, the largest force in eV/Å and the energy in meV/atom above the last step's:
13.137 -0.11 0.245 +2.72
12.949 +0.31 0.240 +1.68
12.823 +0.28 0.155 +0.50
12.790 -0.05 0.037 0.00
Relaxed:
P1; a 4.702, b 10.095, c 10.279, α 77.4, β 78.2, γ 79.0
Tb 0.123 0.854 0.760
Tb 0.974 0.276 0.766
Pr 0.939 0.776 0.274
Pr 0.169 0.360 0.255
Hf 0.433 0.562 0.522
Hf 0.653 0.076 0.523
Hf 0.451 0.057 0.002
Hf 0.621 0.574 0.007
F 0.197 0.913 0.093
F 0.623 0.963 0.171
F 0.408 0.691 0.651
F 0.762 0.915 0.922
F 0.004 0.657 0.501
F 0.339 0.212 0.608
F 0.445 0.747 0.378
F 0.288 0.978 0.554
F 0.733 0.889 0.656
F 0.894 0.957 0.393
F 0.190 0.462 0.685
F 0.897 0.226 0.436
F 0.277 0.020 0.837
F 0.477 0.168 0.354
F 0.727 0.415 0.614
F 0.830 0.107 0.688
F 0.226 0.183 0.128
F 0.794 0.534 0.361
F 0.386 0.240 0.864
F 0.800 0.678 0.106
F 0.825 0.148 0.971
F 0.258 0.476 0.024
F 0.708 0.403 0.161
F 0.777 0.426 0.898
F 0.309 0.604 0.191
F 0.892 0.668 0.848
F 0.323 0.430 0.429
F 0.346 0.732 0.927
Tb has 7 F at 2.21–2.30 Å; Pr has 9 F at 2.33–2.74 Å; Hf has 7 F at 1.99–2.18 Å.
By those neighbours, no two Tb share an anion; the Pr polyhedra share corners and edges with one another and form chains; no two Hf share an anion. All the bonds between cations and anions together form a three-dimensional network.

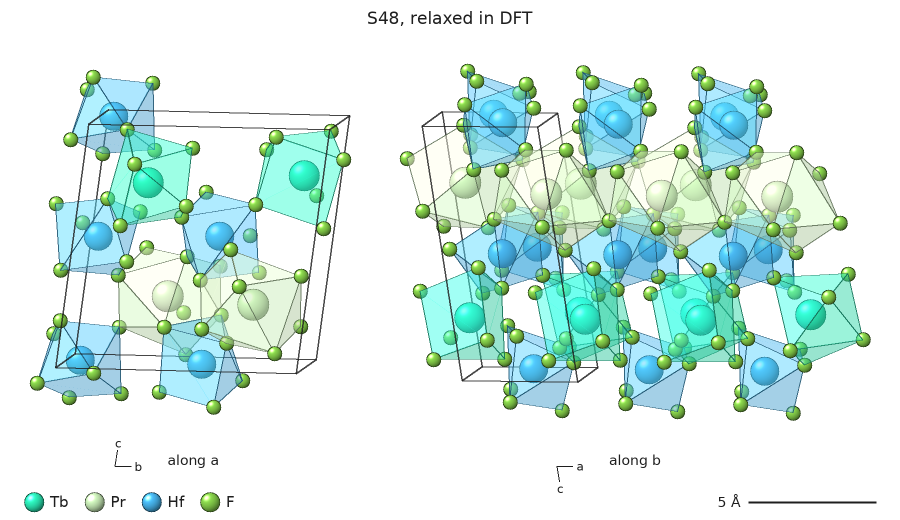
S48, relaxed in DFT, seen along a (left) and along b (right), with its conventional cell outlined. Polyhedra are drawn round Tb, Pr and Hf.

Volume 12.79 Å³/atom. Energy 0.0 meV/atom above DFT's lowest, where the learned potential had +8.4 above its own lowest of these.
On the final k-mesh, 5×3×3, the largest force is 0.037 eV/Å.
The gap is 7.60 eV, and direct to within 0.005 eV.
The valence top lies at k = (0.000, 0.000, 0.000) in the calculated cell's axes, and is 99% F p. Its inverse masses along x, y and z are 0.28, 0.02 and 0.10 per electron mass.
The conduction bottom lies at k = (0.000, 0.333, 0.333) in the calculated cell's axes, and is 74% Hf d, 10% F p, 7% Pr d and 5% Tb d. Its inverse masses along x, y and z are 0.13, 0.27 and 0.10 per electron mass.
The relaxation and the bands in r²SCAN+rVV10 took 625 s on 60 CPU cores (AMD EPYC).
The density of states per eV and atom, smeared by 0.1 eV, against the energy in eV from the valence top. An orbital's share counts only what lies in the atoms' spheres. Energies with no states are left out. Columns: total, F p, Pr d, Tb d, Hf s, Hf d.
-4.0: 0.14 0.09 0.00 0.01 0.03 0.01
-3.8: 0.60 0.41 0.01 0.02 0.09 0.03
-3.6: 1.06 0.72 0.01 0.03 0.10 0.07
-3.4: 1.10 0.75 0.01 0.03 0.07 0.07
-3.2: 1.11 0.76 0.01 0.02 0.05 0.07
-3.0: 1.04 0.72 0.01 0.01 0.03 0.07
-2.8: 0.92 0.64 0.01 0.01 0.02 0.05
-2.6: 0.96 0.69 0.01 0.02 0.01 0.04
-2.4: 1.19 0.87 0.01 0.02 0.01 0.03
-2.2: 1.33 0.99 0.01 0.02 0.01 0.02
-2.0: 1.31 0.99 0.01 0.02 0.01 0.02
-1.8: 1.26 0.97 0.01 0.01 0.00 0.02
-1.6: 1.18 0.92 0.01 0.01 0.00 0.01
-1.4: 1.19 0.94 0.00 0.01 0.00 0.01
-1.2: 1.27 1.02 0.00 0.01 0.00 0.01
-1.0: 1.44 1.18 0.00 0.01 0.00 0.01
-0.8: 1.58 1.32 0.00 0.01 0.00 0.01
-0.6: 1.53 1.29 0.00 0.01 0.00 0.00
-0.4: 1.63 1.38 0.00 0.00 0.00 0.00
-0.2: 1.14 0.97 0.00 0.00 0.00 0.00
0.0: 0.35 0.30 0.00 0.00 0.00 0.00
0.2: 0.01 0.01 0.00 0.00 0.00 0.00
7.4: 0.01 0.00 0.00 0.00 0.00 0.01
7.6: 0.30 0.03 0.01 0.01 0.00 0.18
7.8: 0.97 0.09 0.04 0.03 0.01 0.60
8.0: 0.85 0.09 0.02 0.02 0.01 0.53
8.2: 0.08 0.01 0.00 0.00 0.00 0.05
8.4: 0.02 0.00 0.01 0.00 0.00 0.01
8.6: 0.26 0.02 0.10 0.01 0.00 0.06
8.8: 0.46 0.03 0.18 0.04 0.00 0.09
9.0: 0.55 0.04 0.15 0.09 0.01 0.13
9.2: 0.61 0.05 0.14 0.16 0.01 0.13
9.4: 0.59 0.05 0.15 0.16 0.02 0.10
9.6: 0.65 0.06 0.15 0.17 0.02 0.11
9.8: 0.64 0.06 0.14 0.12 0.03 0.15
10.0: 0.71 0.07 0.16 0.11 0.03 0.19
10.2: 0.60 0.06 0.13 0.10 0.02 0.17
10.4: 0.59 0.06 0.12 0.11 0.03 0.15
10.6: 0.46 0.05 0.07 0.12 0.03 0.10
10.8: 0.46 0.05 0.04 0.16 0.03 0.09
11.0: 0.42 0.05 0.04 0.11 0.03 0.11
11.2: 0.46 0.06 0.04 0.11 0.03 0.13
11.4: 0.43 0.06 0.04 0.09 0.03 0.12
11.6: 0.34 0.05 0.03 0.07 0.02 0.08

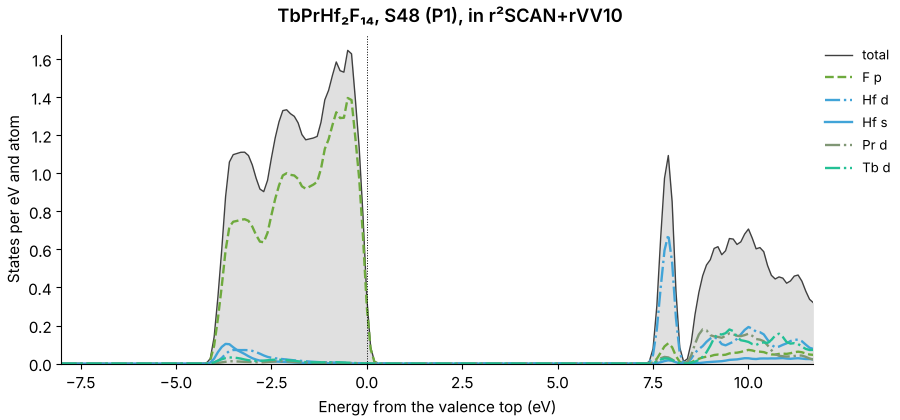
Density of states of S48, smeared by 0.1 eV. The gap on the k-mesh is 7.60 eV. The valence top has most weight on F p, and the conduction bottom on Hf d. No bands along a path were calculated for this cell of 36 atoms.

S51, an ordered state, has 36 atoms in the cell that was calculated.
Its relaxation, from the learned potential's structure, with the volume in Å³/atom, the pressure in GPa, the largest force in eV/Å and the energy in meV/atom above the last step's:
13.907 -0.10 0.307 +6.65
13.631 +0.47 0.302 +5.46
13.478 +0.08 0.162 +4.03
13.428 -0.19 0.074 +3.60
13.337 -0.17 0.069 +3.38
13.198 -0.48 0.133 +3.04
13.059 -0.65 0.245 +2.81
13.012 -0.46 0.301 +2.39
12.869 -0.41 0.323 +1.79
12.891 +0.54 0.553 +2.27
12.829 -0.14 0.204 +0.67
12.819 +0.31 0.396 +1.61
12.869 +0.49 0.448 +1.54
12.740 +0.10 0.169 +0.35
12.804 +0.17 0.116 +0.26
12.789 -0.13 0.105 +0.27
12.755 +0.06 0.094 +0.13
12.752 +0.01 0.052 +0.07
12.760 +0.01 0.058 +0.02
12.744 -0.04 0.094 +0.06
12.735 0.00 0.026 0.00
Relaxed:
P1; a 4.677, b 10.125, c 10.352, α 76.8, β 77.1, γ 77.8
Tb 0.167 0.863 0.764
Tb 0.919 0.276 0.776
Pr 0.950 0.771 0.278
Pr 0.135 0.360 0.257
Hf 0.426 0.560 0.525
Hf 0.617 0.078 0.526
Hf 0.424 0.059 0.015
Hf 0.661 0.575 0.010
F 0.165 0.967 0.181
F 0.712 0.910 0.107
F 0.205 0.695 0.643
F 0.795 0.028 0.858
F 0.403 0.740 0.373
F 0.790 0.191 0.617
F 0.799 0.649 0.505
F 0.248 0.979 0.548
F 0.706 0.907 0.677
F 0.771 0.932 0.416
F 0.296 0.112 0.708
F 0.888 0.170 0.363
F 0.315 0.921 0.929
F 0.336 0.234 0.444
F 0.175 0.412 0.613
F 0.601 0.457 0.688
F 0.413 0.180 0.147
F 0.246 0.532 0.358
F 0.998 0.159 0.986
F 0.844 0.598 0.176
F 0.458 0.247 0.881
F 0.295 0.481 0.030
F 0.693 0.392 0.159
F 0.896 0.445 0.889
F 0.346 0.701 0.110
F 0.910 0.725 0.926
F 0.740 0.429 0.428
F 0.487 0.679 0.845
Tb has 8 or 9 F at 2.22–2.62 Å; Pr has 9 F at 2.32–2.64 Å; Hf has 7 F at 1.99–2.18 Å.
By those neighbours, the Tb polyhedra share corners and edges with one another and form chains; the Pr polyhedra share corners and edges with one another and form chains; no two Hf share an anion. All the bonds between cations and anions together form a three-dimensional network.

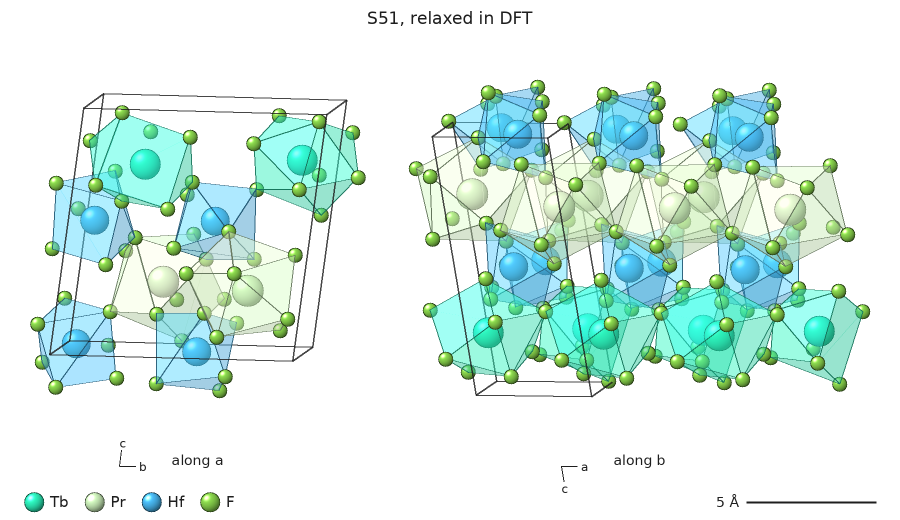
S51, relaxed in DFT, seen along a (left) and along b (right), with its conventional cell outlined. Polyhedra are drawn round Tb, Pr and Hf.

Volume 12.73 Å³/atom. Energy +3.7 meV/atom above DFT's lowest, where the learned potential had +8.6 above its own lowest of these.
On the final k-mesh, 5×3×3, the largest force is 0.025 eV/Å.
The gap is 7.55 eV, and the smallest direct one 7.56 eV.
The valence top lies at k = (0.000, 0.000, 0.000) in the calculated cell's axes, and is 99% F p. Its inverse masses along x, y and z are 0.24, 0.03 and 0.08 per electron mass.
The conduction bottom lies at k = (0.000, 0.333, 0.333) in the calculated cell's axes, and is 74% Hf d, 11% F p and 8% Pr d. Its inverse masses along x, y and z are 0.06, 0.14 and 0.09 per electron mass.
The relaxation and the bands in r²SCAN+rVV10 took 2410 s on 60 CPU cores (Intel(R) Xeon(R) Processor).
The density of states per eV and atom, smeared by 0.1 eV, against the energy in eV from the valence top. An orbital's share counts only what lies in the atoms' spheres. Energies with no states are left out. Columns: total, F p, Pr d, Tb d, Hf s, Hf d.
-4.0: 0.14 0.10 0.00 0.01 0.03 0.01
-3.8: 0.64 0.43 0.01 0.02 0.09 0.03
-3.6: 1.07 0.73 0.01 0.03 0.10 0.07
-3.4: 1.09 0.74 0.01 0.03 0.07 0.07
-3.2: 1.12 0.77 0.01 0.02 0.05 0.07
-3.0: 0.99 0.69 0.01 0.01 0.03 0.06
-2.8: 0.89 0.62 0.01 0.01 0.01 0.05
-2.6: 0.96 0.68 0.01 0.02 0.01 0.03
-2.4: 1.21 0.89 0.01 0.02 0.01 0.03
-2.2: 1.35 1.00 0.01 0.02 0.01 0.02
-2.0: 1.37 1.03 0.01 0.02 0.01 0.02
-1.8: 1.30 1.00 0.01 0.01 0.01 0.02
-1.6: 1.13 0.88 0.00 0.01 0.00 0.01
-1.4: 1.20 0.95 0.00 0.01 0.00 0.01
-1.2: 1.29 1.05 0.00 0.01 0.00 0.01
-1.0: 1.37 1.12 0.00 0.01 0.00 0.01
-0.8: 1.47 1.22 0.00 0.01 0.00 0.00
-0.6: 1.57 1.33 0.00 0.00 0.00 0.00
-0.4: 1.59 1.36 0.00 0.00 0.00 0.00
-0.2: 1.18 1.01 0.00 0.00 0.00 0.00
0.0: 0.35 0.31 0.00 0.00 0.00 0.00
0.2: 0.01 0.01 0.00 0.00 0.00 0.00
7.4: 0.03 0.00 0.00 0.00 0.00 0.02
7.6: 0.40 0.04 0.02 0.01 0.00 0.24
7.8: 0.85 0.08 0.03 0.02 0.01 0.52
8.0: 0.83 0.08 0.02 0.02 0.02 0.52
8.2: 0.10 0.01 0.00 0.00 0.00 0.06
8.4: 0.04 0.00 0.01 0.00 0.00 0.01
8.6: 0.31 0.02 0.10 0.02 0.00 0.10
8.8: 0.31 0.02 0.10 0.02 0.00 0.08
9.0: 0.47 0.03 0.11 0.11 0.01 0.10
9.2: 0.71 0.05 0.15 0.21 0.01 0.13
9.4: 0.67 0.05 0.17 0.15 0.02 0.12
9.6: 0.62 0.05 0.16 0.13 0.02 0.13
9.8: 0.63 0.06 0.16 0.12 0.02 0.13
10.0: 0.75 0.08 0.16 0.16 0.03 0.18
10.2: 0.68 0.07 0.14 0.14 0.03 0.18
10.4: 0.59 0.06 0.12 0.14 0.03 0.13
10.6: 0.48 0.05 0.08 0.12 0.03 0.11
10.8: 0.49 0.05 0.06 0.15 0.03 0.10
11.0: 0.46 0.06 0.05 0.12 0.03 0.11
11.2: 0.39 0.05 0.04 0.08 0.03 0.10
11.4: 0.38 0.05 0.04 0.07 0.03 0.09
11.6: 0.36 0.05 0.03 0.06 0.03 0.09
11.8: 0.26 0.04 0.02 0.05 0.02 0.07

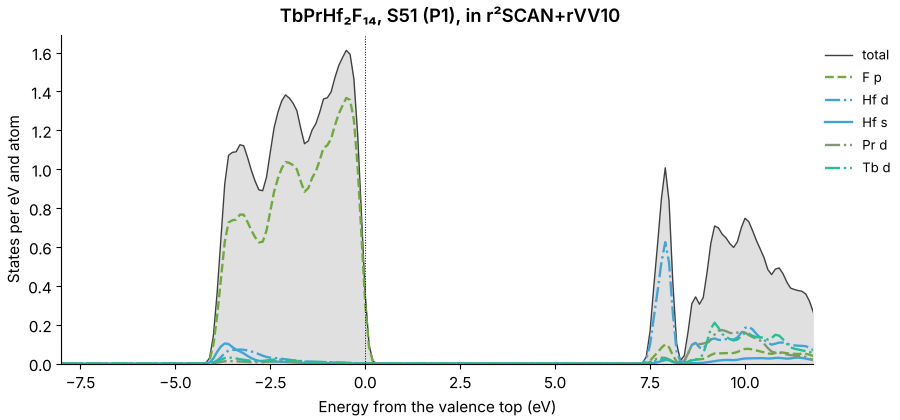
Density of states of S51, smeared by 0.1 eV. The gap on the k-mesh is 7.55 eV. The valence top has most weight on F p, and the conduction bottom on Hf d. No bands along a path were calculated for this cell of 36 atoms.

S52, an ordered state, has 54 atoms in the cell that was calculated.
Relaxed:
P1; a 5.582, b 11.329, c 13.264, α 97.6, β 90.8, γ 90.8
Tb 0.802 0.906 0.776
Tb 0.313 0.095 0.222
Tb 0.815 0.238 0.448
Pr 0.348 0.433 0.887
Pr 0.768 0.567 0.114
Pr 0.303 0.762 0.549
Hf 0.304 0.795 0.984
Hf 0.813 0.205 0.014
Hf 0.320 0.121 0.652
Hf 0.826 0.546 0.677
Hf 0.291 0.447 0.321
Hf 0.801 0.884 0.342
F 0.045 0.708 0.049
F 0.747 0.498 0.942
F 0.537 0.479 0.737
F 0.086 0.529 0.228
F 0.024 0.463 0.773
F 0.575 0.521 0.263
F 0.065 0.293 0.947
F 0.367 0.501 0.058
F 0.322 0.265 0.755
F 0.802 0.738 0.242
F 0.323 0.644 0.886
F 0.792 0.355 0.112
F 0.554 0.265 0.932
F 0.553 0.732 0.070
F 0.820 0.697 0.774
F 0.464 0.837 0.705
F 0.608 0.795 0.434
F 0.084 0.866 0.889
F 0.091 0.825 0.407
F 0.829 0.066 0.907
F 0.136 0.604 0.626
F 0.614 0.064 0.719
F 0.263 0.591 0.424
F 0.107 0.036 0.739
F 0.333 0.975 0.551
F 0.571 0.866 0.911
F 0.629 0.627 0.580
F 0.951 0.835 0.628
F 0.143 0.167 0.366
F 0.643 0.166 0.304
F 0.560 0.130 0.092
F 0.042 0.184 0.580
F 0.046 0.136 0.104
F 0.530 0.204 0.560
F 0.999 0.969 0.249
F 0.500 0.368 0.416
F 0.288 0.935 0.090
F 0.845 0.402 0.572
F 0.301 0.300 0.220
F 0.792 0.031 0.444
F 0.496 0.937 0.279
F 0.986 0.387 0.376
Tb has 8 F at 2.18–2.38 Å; Pr has 8 F at 2.29–2.46 Å; Hf has 6 F at 1.98–2.02 Å.
By those neighbours, the Tb polyhedra share corners with one another and form isolated groups and chains; the Pr polyhedra share edges with one another and form isolated groups; no two Hf share an anion. All the bonds between cations and anions together form a three-dimensional network.
Volume 15.40 Å³/atom. Energy +23.4 meV/atom above DFT's lowest, where the learned potential had +8.9 above its own lowest of these.
On the final k-mesh, 4×2×2, the largest force is 0.036 eV/Å.
The gap is 7.38 eV, and direct to within 0.005 eV.
The valence top lies at k = (0.000, 0.500, 0.000) in the calculated cell's axes, and is 98% F p. Its inverse masses along x, y and z are 0.03, 0.02 and 0.03 per electron mass.
The conduction bottom lies at k = (0.000, 0.000, 0.000) in the calculated cell's axes, and is 53% Hf d, 23% Pr d, 8% Tb d, 6% F p and 3% Hf s. Its inverse masses along x, y and z are 0.67, 0.53 and 0.24 per electron mass.
The relaxation and the bands in r²SCAN+rVV10 took 2092 s on 60 CPU cores (AMD EPYC).

S53, an ordered state of polymorph S48, has 36 atoms in the cell that was calculated.
Its relaxation, from the learned potential's structure, with the volume in Å³/atom, the pressure in GPa, the largest force in eV/Å and the energy in meV/atom above the last step's:
13.283 -0.16 0.308 +3.10
13.087 +0.33 0.303 +1.93
12.951 +0.25 0.185 +0.67
12.849 -0.03 0.078 +0.06
12.899 -0.06 0.050 +0.05
12.868 -0.04 0.015 0.00
Relaxed:
P1; a 4.749, b 10.091, c 10.307, α 77.1, β 77.3, γ 78.2
Tb 0.924 0.775 0.270
Tb 0.122 0.854 0.758
Pr 0.963 0.270 0.768
Pr 0.173 0.359 0.259
Hf 0.430 0.566 0.515
Hf 0.668 0.064 0.515
Hf 0.441 0.050 0.011
Hf 0.618 0.580 0.014
F 0.185 0.907 0.104
F 0.615 0.951 0.176
F 0.403 0.686 0.652
F 0.753 0.916 0.920
F 0.018 0.663 0.480
F 0.360 0.200 0.605
F 0.474 0.753 0.384
F 0.305 0.969 0.549
F 0.748 0.877 0.648
F 0.905 0.946 0.382
F 0.178 0.468 0.678
F 0.910 0.215 0.433
F 0.262 0.018 0.845
F 0.492 0.164 0.349
F 0.719 0.419 0.606
F 0.844 0.090 0.681
F 0.215 0.183 0.131
F 0.796 0.535 0.356
F 0.406 0.233 0.864
F 0.797 0.685 0.110
F 0.808 0.141 0.989
F 0.263 0.480 0.031
F 0.705 0.409 0.168
F 0.782 0.429 0.909
F 0.301 0.615 0.197
F 0.895 0.669 0.855
F 0.330 0.426 0.428
F 0.346 0.735 0.927
Tb has 8 F at 2.23–2.53 Å; Pr has 9 F at 2.32–2.69 Å; Hf has 7 F at 1.99–2.18 Å.
By those neighbours, no two Tb share an anion; the Pr polyhedra share corners with one another and form chains; no two Hf share an anion. All the bonds between cations and anions together form a three-dimensional network.

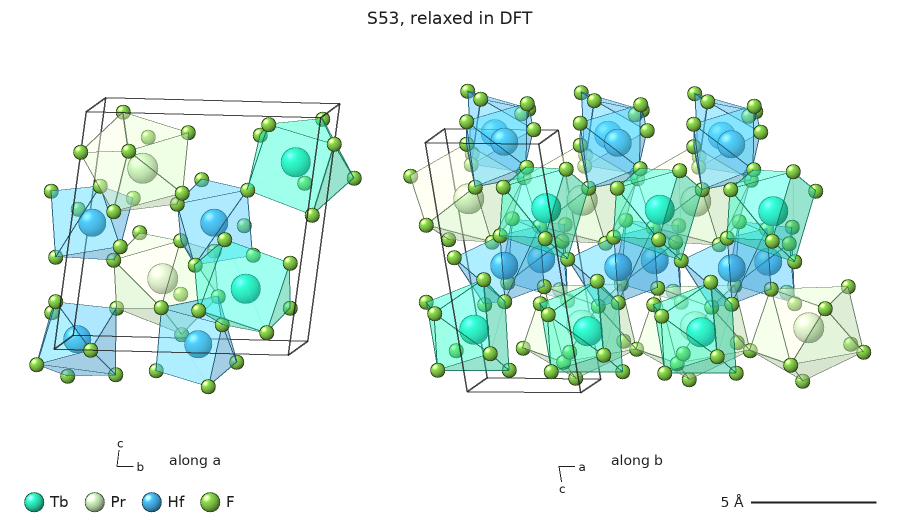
S53, relaxed in DFT, seen along a (left) and along b (right), with its conventional cell outlined. Polyhedra are drawn round Tb, Pr and Hf.

Volume 12.87 Å³/atom. Energy +1.7 meV/atom above DFT's lowest, where the learned potential had +9.0 above its own lowest of these.
On the final k-mesh, 5×3×3, the largest force is 0.015 eV/Å.
The gap is 7.57 eV, and the smallest direct one 7.58 eV.
The valence top lies at k = (0.000, 0.000, 0.000) in the calculated cell's axes, and is 99% F p. Its inverse masses along x, y and z are 0.29, 0.01 and 0.09 per electron mass.
The conduction bottom lies at k = (0.000, 0.333, 0.333) in the calculated cell's axes, and is 73% Hf d, 11% F p, 6% Tb d and 6% Pr d. Its inverse masses along x, y and z are 0.10, 0.15 and 0.13 per electron mass.
The relaxation and the bands in r²SCAN+rVV10 took 1215 s on 60 CPU cores (Intel(R) Xeon(R) Processor).
The density of states per eV and atom, smeared by 0.1 eV, against the energy in eV from the valence top. An orbital's share counts only what lies in the atoms' spheres. Energies with no states are left out. Columns: total, F p, Pr d, Tb d, Hf s, Hf d.
-4.0: 0.12 0.08 0.00 0.00 0.02 0.00
-3.8: 0.64 0.43 0.01 0.02 0.09 0.03
-3.6: 1.05 0.71 0.01 0.03 0.10 0.07
-3.4: 1.09 0.74 0.01 0.03 0.07 0.07
-3.2: 1.13 0.77 0.01 0.02 0.05 0.07
-3.0: 1.06 0.73 0.01 0.01 0.03 0.07
-2.8: 0.91 0.63 0.01 0.01 0.01 0.05
-2.6: 0.95 0.68 0.01 0.02 0.01 0.04
-2.4: 1.19 0.87 0.01 0.02 0.01 0.03
-2.2: 1.36 1.01 0.01 0.02 0.01 0.02
-2.0: 1.31 0.99 0.01 0.02 0.01 0.02
-1.8: 1.26 0.96 0.01 0.01 0.01 0.01
-1.6: 1.20 0.94 0.01 0.01 0.00 0.01
-1.4: 1.22 0.97 0.00 0.01 0.00 0.01
-1.2: 1.32 1.07 0.00 0.01 0.00 0.01
-1.0: 1.39 1.14 0.00 0.01 0.00 0.01
-0.8: 1.60 1.33 0.00 0.01 0.00 0.01
-0.6: 1.58 1.34 0.00 0.01 0.00 0.00
-0.4: 1.61 1.38 0.00 0.00 0.00 0.00
-0.2: 1.06 0.91 0.00 0.00 0.00 0.00
0.0: 0.28 0.24 0.00 0.00 0.00 0.00
0.2: 0.01 0.01 0.00 0.00 0.00 0.00
7.4: 0.02 0.00 0.00 0.00 0.00 0.01
7.6: 0.36 0.03 0.02 0.01 0.00 0.21
7.8: 1.00 0.09 0.04 0.03 0.01 0.61
8.0: 0.80 0.08 0.02 0.02 0.01 0.50
8.2: 0.05 0.01 0.00 0.00 0.00 0.03
8.4: 0.02 0.00 0.00 0.00 0.00 0.00
8.6: 0.27 0.02 0.09 0.03 0.00 0.07
8.8: 0.57 0.04 0.20 0.07 0.01 0.12
9.0: 0.60 0.04 0.16 0.14 0.01 0.11
9.2: 0.58 0.04 0.13 0.14 0.01 0.12
9.4: 0.49 0.04 0.11 0.10 0.02 0.11
9.6: 0.59 0.05 0.14 0.12 0.02 0.13
9.8: 0.64 0.06 0.16 0.13 0.03 0.13
10.0: 0.68 0.07 0.15 0.13 0.03 0.17
10.2: 0.67 0.07 0.14 0.13 0.03 0.18
10.4: 0.50 0.05 0.10 0.10 0.03 0.12
10.6: 0.43 0.05 0.06 0.12 0.03 0.09
10.8: 0.51 0.06 0.05 0.17 0.03 0.11
11.0: 0.53 0.06 0.05 0.17 0.02 0.12
11.2: 0.45 0.06 0.04 0.11 0.02 0.12
11.4: 0.42 0.06 0.05 0.08 0.03 0.10
11.6: 0.40 0.06 0.04 0.08 0.02 0.10

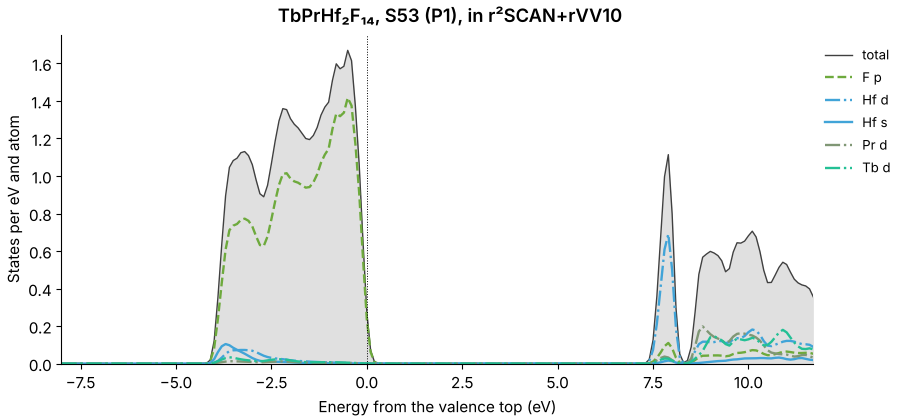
Density of states of S53, smeared by 0.1 eV. The gap on the k-mesh is 7.57 eV. The valence top has most weight on F p, and the conduction bottom on Hf d. No bands along a path were calculated for this cell of 36 atoms.

S54, an ordered state, has 36 atoms in the cell that was calculated.
Relaxed:
C2; a 8.334, b 8.340, c 16.363, α 90.0, β 98.8, γ 90.0
Tb 4c 0.796 0.922 0.155
Pr 4c 0.201 0.068 0.343
Hf 4c 0.714 0.058 0.385
Hf 4c 0.278 0.918 0.110
F 4c 0.772 0.178 0.110
F 4c 0.493 0.549 0.234
F 4c 0.303 0.923 0.233
F 4c 0.720 0.158 0.893
F 4c 0.255 0.795 0.383
F 4c 0.465 0.401 0.900
F 4c 0.732 0.920 0.012
F 4c 0.679 0.058 0.261
F 4c 0.521 0.905 0.123
F 4c 0.482 0.111 0.389
F 4c 0.298 0.262 0.260
F 4c 0.643 0.829 0.389
F 4c 0.949 0.006 0.392
F 4c 0.751 0.065 0.508
Tb has 8 F at 2.17–2.39 Å; Pr has 8 F at 2.29–2.42 Å; Hf has 6 F at 1.99–2.01 Å.
By those neighbours, no two Tb share an anion; no two Pr share an anion; no two Hf share an anion. All the bonds between cations and anions together form a three-dimensional network.
Volume 15.61 Å³/atom. Energy +25.1 meV/atom above DFT's lowest, where the learned potential had +9.2 above its own lowest of these.
On the final k-mesh, 4×4×2, the largest force is 0.010 eV/Å.
The gap is 7.59 eV, and the smallest direct one 7.60 eV.
The valence top lies at k = (0.500, 0.000, 0.500) in the calculated cell's axes, and is 99% F p. Its inverse masses along x, y and z are 0.15, 0.13 and 0.01 per electron mass.
The conduction bottom lies at k = (0.000, 0.000, 0.000) in the calculated cell's axes, and is 67% Hf d, 20% Tb d and 6% F p. Its inverse masses along x, y and z are 0.71, 0.71 and 0.06 per electron mass.
The relaxation and the bands in r²SCAN+rVV10 took 973 s on 60 CPU cores (AMD EPYC).

S55, an ordered state, has 54 atoms in the cell that was calculated.
Relaxed:
P1; a 5.599, b 8.218, c 18.508, α 77.3, β 89.4, γ 89.0
Tb 0.278 0.133 0.552
Tb 0.778 0.865 0.452
Tb 0.793 0.533 0.777
Pr 0.323 0.462 0.221
Pr 0.744 0.205 0.115
Pr 0.293 0.802 0.880
Hf 0.281 0.949 0.277
Hf 0.787 0.719 0.061
Hf 0.291 0.622 0.604
Hf 0.796 0.377 0.400
Hf 0.271 0.292 0.934
Hf 0.778 0.048 0.723
F 0.343 0.307 0.130
F 0.725 0.359 0.205
F 0.523 0.460 0.333
F 0.048 0.226 0.020
F 0.014 0.441 0.313
F 0.541 0.209 0.002
F 0.055 0.617 0.128
F 0.522 0.996 0.195
F 0.237 0.729 0.253
F 0.833 0.938 0.086
F 0.319 0.181 0.292
F 0.750 0.488 0.045
F 0.549 0.673 0.144
F 0.017 0.052 0.209
F 0.948 0.012 0.523
F 0.445 0.985 0.479
F 0.582 0.118 0.631
F 0.064 0.886 0.364
F 0.064 0.111 0.658
F 0.549 0.874 0.348
F 0.087 0.322 0.464
F 0.591 0.675 0.543
F 0.289 0.391 0.586
F 0.796 0.605 0.421
F 0.293 0.855 0.620
F 0.792 0.144 0.383
F 0.574 0.297 0.485
F 0.084 0.703 0.516
F 0.129 0.648 0.803
F 0.650 0.681 0.853
F 0.518 0.795 0.992
F 0.006 0.558 0.670
F 0.998 0.787 0.973
F 0.491 0.551 0.696
F 0.974 0.969 0.813
F 0.493 0.375 0.849
F 0.276 0.068 0.911
F 0.781 0.277 0.743
F 0.273 0.522 0.953
F 0.775 0.813 0.710
F 0.475 0.002 0.781
F 0.982 0.347 0.869
Tb has 8 F at 2.18–2.37 Å; Pr has 8 F at 2.30–2.44 Å; Hf has 6 F at 1.98–2.01 Å.
By those neighbours, the Tb polyhedra share corners with one another and form isolated groups and chains; the Pr polyhedra share edges with one another and form isolated groups; no two Hf share an anion. All the bonds between cations and anions together form a three-dimensional network.
Volume 15.38 Å³/atom. Energy +23.6 meV/atom above DFT's lowest, where the learned potential had +9.2 above its own lowest of these.
On the final k-mesh, 4×3×2, the largest force is 0.019 eV/Å.
The gap is 7.41 eV, and direct to within 0.005 eV.
The valence top lies at k = (0.000, 0.333, 0.000) in the calculated cell's axes, and is 98% F p. Its inverse masses along x, y and z are 0.04, 0.00 and -0.01 per electron mass.
The conduction bottom lies at k = (0.000, 0.000, 0.000) in the calculated cell's axes, and is 50% Hf d, 31% Pr d, 6% F p and 4% Tb d. Its inverse masses along x, y and z are 0.71, 0.48 and 0.35 per electron mass.
The relaxation and the bands in r²SCAN+rVV10 took 1773 s on 60 CPU cores (Intel(R) Xeon(R) Processor).

S61, an ordered state, has 36 atoms in the cell that was calculated.
Its relaxation, from the learned potential's structure, with the volume in Å³/atom, the pressure in GPa, the largest force in eV/Å and the energy in meV/atom above the last step's:
12.219 0.00 0.017 +0.01
12.217 +0.02 0.003 0.00
Relaxed:
P-1; a 4.150, b 8.543, c 12.697, α 98.0, β 95.3, γ 96.9
Tb 2i 0.698 0.306 0.969
Pr 2i 0.692 0.797 0.466
Hf 2i 0.943 0.543 0.719
Hf 2i 0.928 0.040 0.209
F 2i 0.768 0.732 0.798
F 2i 0.820 0.828 0.099
F 2i 0.798 0.116 0.065
F 2i 0.753 0.417 0.143
F 2i 0.764 0.375 0.808
F 2i 0.765 0.580 0.986
F 2i 0.610 0.520 0.329
F 2i 0.758 0.231 0.289
F 2i 0.849 0.327 0.614
F 2i 0.830 0.605 0.571
F 2i 0.770 0.919 0.652
F 2i 0.751 0.873 0.296
F 2i 0.763 0.082 0.481
F 2i 0.634 0.026 0.838
Tb has 8 F at 2.22–2.58 Å; Pr has 9 F at 2.34–2.70 Å; Hf has 8 F at 2.02–2.33 Å.
By those neighbours, the Tb polyhedra share edges with one another and form chains; the Pr polyhedra share edges with one another and form chains; the Hf polyhedra share corners and edges with one another and form chains. All the bonds between cations and anions together form a three-dimensional network.

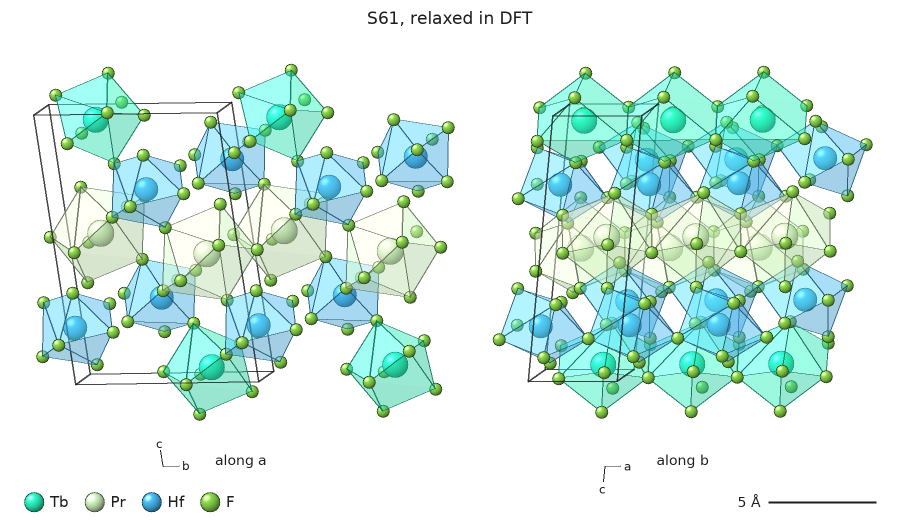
S61, relaxed in DFT, seen along a (left) and along b (right), with its conventional cell outlined. Polyhedra are drawn round Tb, Pr and Hf.

Volume 12.22 Å³/atom. Energy +0.3 meV/atom above DFT's lowest, where the learned potential had +9.9 above its own lowest of these.
On the final k-mesh, 6×3×2, the largest force is 0.003 eV/Å.
The gap is 7.23 eV, and direct.
The valence top lies at k = (0.000, 0.000, 0.000) in the calculated cell's axes, and is 99% F p. Its inverse masses along x, y and z are 0.70, 0.21 and 0.12 per electron mass.
The conduction bottom lies at k = (0.000, 0.000, 0.000) in the calculated cell's axes, and is 79% Hf d, 11% F p, 4% Pr d and 3% Tb d. Its inverse masses along x, y and z are 0.33, 0.05 and 0.17 per electron mass.
The relaxation and the bands in r²SCAN+rVV10 took 20.55 CPU core-hours.
The density of states per eV and atom, smeared by 0.1 eV, against the energy in eV from the valence top. An orbital's share counts only what lies in the atoms' spheres. Energies with no states are left out. Columns: total, F p, Pr d, Tb d, Hf s, Hf d.
-4.6: 0.03 0.02 0.00 0.00 0.01 0.00
-4.4: 0.31 0.21 0.00 0.00 0.07 0.02
-4.2: 0.53 0.35 0.01 0.01 0.06 0.03
-4.0: 0.76 0.51 0.01 0.01 0.06 0.05
-3.8: 0.73 0.49 0.01 0.02 0.05 0.04
-3.6: 0.80 0.54 0.01 0.02 0.03 0.05
-3.4: 1.00 0.69 0.01 0.02 0.03 0.06
-3.2: 1.02 0.71 0.01 0.02 0.02 0.05
-3.0: 0.94 0.66 0.01 0.02 0.02 0.04
-2.8: 1.01 0.73 0.01 0.02 0.01 0.03
-2.6: 1.07 0.78 0.01 0.02 0.01 0.02
-2.4: 1.07 0.80 0.01 0.01 0.01 0.02
-2.2: 1.18 0.90 0.01 0.01 0.01 0.02
-2.0: 1.18 0.91 0.01 0.01 0.01 0.02
-1.8: 1.15 0.90 0.01 0.01 0.01 0.01
-1.6: 1.19 0.95 0.01 0.01 0.00 0.01
-1.4: 1.35 1.09 0.01 0.01 0.00 0.01
-1.2: 1.54 1.25 0.01 0.01 0.00 0.01
-1.0: 1.61 1.33 0.00 0.01 0.00 0.01
-0.8: 1.46 1.23 0.00 0.01 0.00 0.01
-0.6: 1.34 1.14 0.00 0.01 0.00 0.01
-0.4: 0.91 0.78 0.00 0.00 0.00 0.00
-0.2: 0.80 0.70 0.00 0.00 0.00 0.00
0.0: 0.31 0.27 0.00 0.00 0.00 0.00
0.2: 0.01 0.01 0.00 0.00 0.00 0.00
7.2: 0.13 0.01 0.00 0.00 0.00 0.08
7.4: 0.41 0.04 0.01 0.01 0.00 0.27
7.6: 0.46 0.05 0.01 0.01 0.00 0.30
7.8: 0.12 0.01 0.01 0.00 0.00 0.08
8.0: 0.33 0.02 0.08 0.01 0.00 0.13
8.2: 0.54 0.04 0.14 0.02 0.01 0.19
8.4: 0.50 0.04 0.09 0.04 0.01 0.20
8.6: 0.52 0.04 0.06 0.11 0.01 0.19
8.8: 0.62 0.05 0.08 0.18 0.02 0.17
9.0: 0.59 0.05 0.09 0.14 0.01 0.19
9.2: 0.64 0.05 0.15 0.09 0.02 0.20
9.4: 0.73 0.06 0.17 0.12 0.02 0.20
9.6: 0.63 0.06 0.11 0.13 0.02 0.19
9.8: 0.65 0.07 0.11 0.14 0.02 0.20
10.0: 0.52 0.06 0.07 0.12 0.01 0.15
10.2: 0.57 0.07 0.08 0.14 0.01 0.15
10.4: 0.61 0.07 0.09 0.15 0.02 0.15
10.6: 0.44 0.06 0.07 0.11 0.02 0.10
10.8: 0.41 0.05 0.08 0.08 0.02 0.09
11.0: 0.42 0.06 0.09 0.07 0.02 0.09
11.2: 0.41 0.06 0.08 0.06 0.02 0.11

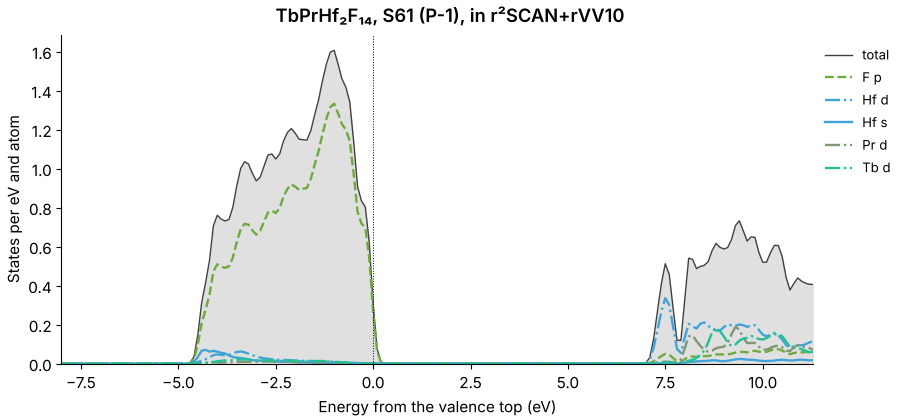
Density of states of S61, smeared by 0.1 eV. The gap on the k-mesh is 7.23 eV. The valence top has most weight on F p, and the conduction bottom on Hf d. No bands along a path were calculated for this cell of 36 atoms.

S71, an ordered state, has 36 atoms in the cell that was calculated.
Its relaxation, from the learned potential's structure, with the volume in Å³/atom, the pressure in GPa, the largest force in eV/Å and the energy in meV/atom above the last step's:
13.424 +0.02 0.022 +0.02
13.694 -0.62 0.026 +0.48
13.427 -0.01 0.003 0.00
Relaxed:
P-1; a 5.092, b 9.990, c 10.141, α 78.5, β 76.5, γ 77.3
Tb 2i 0.421 0.993 0.731
Pr 2i 0.605 0.488 0.774
Hf 2i 0.094 0.263 0.015
Hf 2i 0.883 0.234 0.483
F 2i 0.596 0.188 0.656
F 2i 0.212 0.378 0.825
F 2i 0.212 0.656 0.842
F 2i 0.640 0.136 0.411
F 2i 0.257 0.432 0.045
F 2i 0.604 0.396 0.413
F 2i 0.385 0.178 0.129
F 2i 0.886 0.385 0.594
F 2i 0.309 0.111 0.906
F 2i 0.060 0.908 0.868
F 2i 0.855 0.661 0.660
F 2i 0.775 0.283 0.916
F 2i 0.122 0.136 0.622
F 2i 0.154 0.077 0.387
Tb has 7 F at 2.19–2.26 Å; Pr has 7 F at 2.31–2.44 Å; Hf has 7 F at 2.02–2.13 Å.
By those neighbours, no two Tb share an anion; no two Pr share an anion; no two Hf share an anion. All the bonds between cations and anions together form a three-dimensional network.

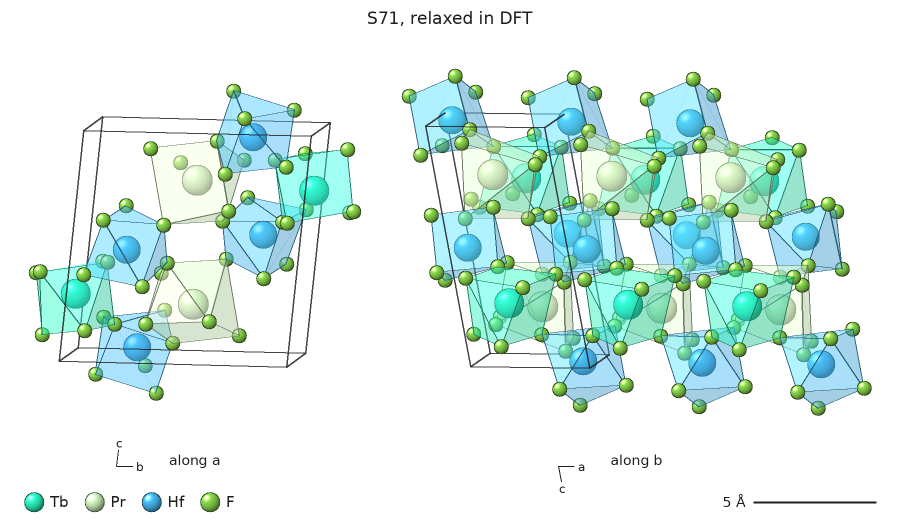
S71, relaxed in DFT, seen along a (left) and along b (right), with its conventional cell outlined. Polyhedra are drawn round Tb, Pr and Hf.

Volume 13.43 Å³/atom. Energy +9.5 meV/atom above DFT's lowest, where the learned potential had +10.9 above its own lowest of these.
On the final k-mesh, 5×3×3, the largest force is 0.004 eV/Å.
The gap is 7.56 eV, and the smallest direct one 7.57 eV.
The valence top lies at k = (0.000, 0.333, 0.000) in the calculated cell's axes, and is 99% F p. Its inverse masses along x, y and z are 0.10, 0.03 and 0.02 per electron mass.
The conduction bottom lies at k = (0.000, 0.000, 0.333) in the calculated cell's axes, and is 66% Hf d, 14% Pr d, 8% F p and 7% Tb d. Its inverse masses along x, y and z are 0.18, 0.17 and 0.28 per electron mass.
The relaxation and the bands in r²SCAN+rVV10 took 55.29 CPU core-hours.
The density of states per eV and atom, smeared by 0.1 eV, against the energy in eV from the valence top. An orbital's share counts only what lies in the atoms' spheres. Energies with no states are left out. Columns: total, F p, Pr d, Tb d, Hf s, Hf d.
-3.8: 0.17 0.12 0.00 0.01 0.04 0.01
-3.6: 0.80 0.55 0.01 0.04 0.13 0.04
-3.4: 1.05 0.72 0.01 0.03 0.09 0.07
-3.2: 1.21 0.82 0.01 0.03 0.06 0.08
-3.0: 1.25 0.86 0.01 0.02 0.04 0.09
-2.8: 1.10 0.77 0.01 0.02 0.02 0.08
-2.6: 0.88 0.62 0.01 0.01 0.01 0.05
-2.4: 0.98 0.70 0.01 0.02 0.01 0.02
-2.2: 1.22 0.90 0.01 0.02 0.01 0.02
-2.0: 1.18 0.88 0.01 0.01 0.01 0.02
-1.8: 1.29 0.98 0.01 0.01 0.00 0.01
-1.6: 1.22 0.94 0.01 0.01 0.00 0.01
-1.4: 1.21 0.95 0.01 0.01 0.00 0.01
-1.2: 1.30 1.04 0.00 0.01 0.00 0.01
-1.0: 1.37 1.11 0.00 0.01 0.00 0.01
-0.8: 1.59 1.31 0.00 0.01 0.00 0.00
-0.6: 1.84 1.54 0.00 0.01 0.00 0.00
-0.4: 2.14 1.81 0.00 0.01 0.00 0.00
-0.2: 1.11 0.94 0.00 0.00 0.00 0.00
0.0: 0.41 0.35 0.00 0.00 0.00 0.00
0.2: 0.02 0.02 0.00 0.00 0.00 0.00
7.4: 0.02 0.00 0.00 0.00 0.00 0.01
7.6: 0.26 0.02 0.03 0.01 0.00 0.14
7.8: 0.65 0.05 0.05 0.02 0.00 0.37
8.0: 0.81 0.07 0.04 0.03 0.00 0.49
8.2: 0.45 0.04 0.01 0.01 0.00 0.28
8.4: 0.12 0.01 0.04 0.00 0.00 0.03
8.6: 0.50 0.04 0.22 0.02 0.00 0.08
8.8: 0.41 0.03 0.16 0.03 0.00 0.08
9.0: 0.44 0.03 0.11 0.09 0.01 0.08
9.2: 0.54 0.04 0.07 0.20 0.01 0.08
9.4: 0.64 0.05 0.11 0.22 0.02 0.09
9.6: 0.61 0.05 0.12 0.15 0.02 0.14
9.8: 0.50 0.05 0.08 0.07 0.02 0.17
10.0: 0.41 0.04 0.07 0.04 0.03 0.13
10.2: 0.49 0.04 0.12 0.06 0.03 0.12
10.4: 0.62 0.06 0.15 0.08 0.04 0.14
10.6: 0.52 0.05 0.11 0.08 0.03 0.12
10.8: 0.49 0.05 0.06 0.09 0.02 0.15
11.0: 0.47 0.06 0.04 0.10 0.02 0.14
11.2: 0.44 0.05 0.04 0.08 0.03 0.13
11.4: 0.39 0.05 0.04 0.06 0.02 0.12
11.6: 0.38 0.05 0.03 0.06 0.02 0.12
11.8: 0.36 0.05 0.03 0.06 0.02 0.10

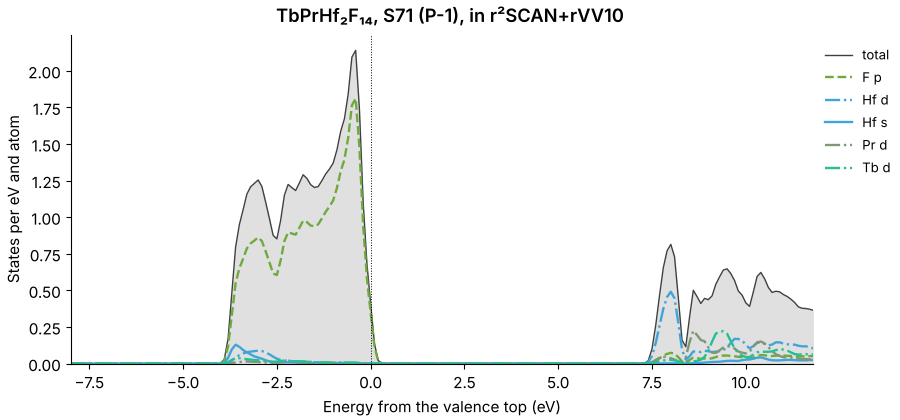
Density of states of S71, smeared by 0.1 eV. The gap on the k-mesh is 7.56 eV. The valence top has most weight on F p, and the conduction bottom on Hf d. No bands along a path were calculated for this cell of 36 atoms.

S94, an ordered state, has 36 atoms in the cell that was calculated.
Its relaxation, from the learned potential's structure, with the volume in Å³/atom, the pressure in GPa, the largest force in eV/Å and the energy in meV/atom above the last step's:
13.027 -0.01 0.013 +0.01
12.768 +1.58 0.016 +1.24
13.027 -0.02 0.002 0.00
Relaxed:
P-1; a 5.936, b 6.604, c 12.729, α 101.6, β 97.0, γ 103.0
Tb 2i 0.898 0.690 0.895
Pr 2i 0.612 0.827 0.609
Hf 2i 0.489 0.141 0.869
Hf 2i 0.017 0.372 0.638
F 2i 0.315 0.601 0.674
F 2i 0.814 0.317 0.964
F 2i 0.693 0.182 0.545
F 2i 0.188 0.903 0.832
F 1g 0.000 0.500 0.500
F 2i 0.432 0.072 0.704
F 2i 0.067 0.452 0.806
F 1a 0.000 0.000 0.000
F 2i 0.959 0.095 0.688
F 2i 0.567 0.428 0.827
F 2i 0.831 0.602 0.684
F 2i 0.674 0.906 0.822
F 2i 0.318 0.305 0.967
F 2i 0.173 0.196 0.538
F 1d 0.500 0.000 0.000
F 1h 0.500 0.500 0.500
Tb has 7 F at 2.12–2.40 Å; Pr has 9 F at 2.22–2.62 Å; Hf has 7 F at 1.99–2.13 Å.
By those neighbours, the Tb polyhedra share corners with one another and form isolated groups; the Pr polyhedra share corners and edges with one another and form chains; the Hf polyhedra share corners with one another and form isolated groups. All the bonds between cations and anions together form a three-dimensional network.

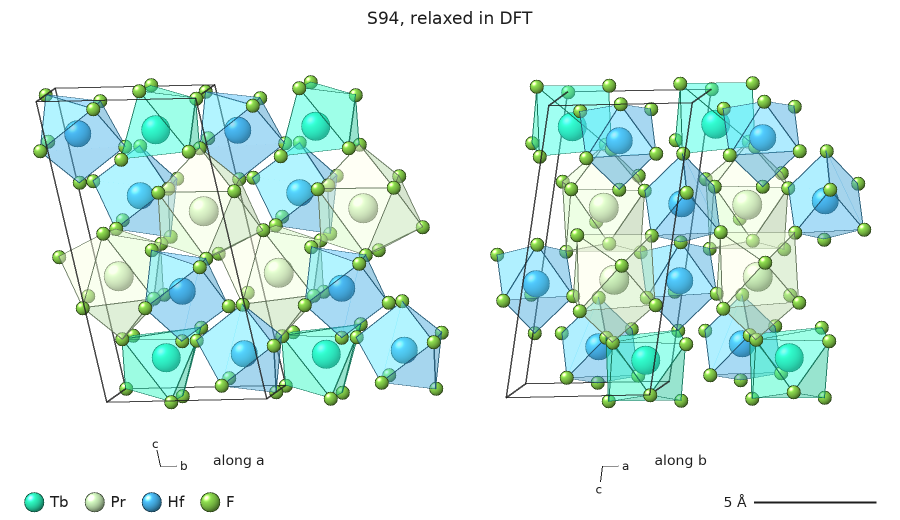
S94, relaxed in DFT, seen along a (left) and along b (right), with its conventional cell outlined. Polyhedra are drawn round Tb, Pr and Hf.

Volume 13.03 Å³/atom. Energy +8.9 meV/atom above DFT's lowest, where the learned potential had +12.1 above its own lowest of these.
On the final k-mesh, 4×4×2, the largest force is 0.002 eV/Å.
The gap is 7.22 eV, and the smallest direct one 7.24 eV.
The valence top lies at k = (0.500, 0.500, 0.000) in the calculated cell's axes, and is 99% F p. Its inverse masses along x, y and z are 0.28, 0.15 and 0.19 per electron mass.
The conduction bottom lies at k = (0.000, 0.500, 0.500) in the calculated cell's axes, and is 71% Hf d, 10% F p, 8% Pr d, 4% Hf s and 4% Tb d. Its inverse masses along x, y and z are 0.15, 0.41 and 0.40 per electron mass.
The relaxation and the bands in r²SCAN+rVV10 took 21.48 CPU core-hours.
The density of states per eV and atom, smeared by 0.1 eV, against the energy in eV from the valence top. An orbital's share counts only what lies in the atoms' spheres. Energies with no states are left out. Columns: total, F p, Pr d, Tb d, Hf s, Hf d.
-4.6: 0.01 0.01 0.00 0.00 0.00 0.00
-4.4: 0.23 0.16 0.00 0.00 0.05 0.02
-4.2: 0.29 0.20 0.00 0.00 0.06 0.02
-4.0: 0.31 0.21 0.01 0.01 0.03 0.02
-3.8: 0.76 0.51 0.01 0.02 0.05 0.05
-3.6: 1.08 0.73 0.01 0.02 0.07 0.07
-3.4: 1.09 0.75 0.01 0.02 0.05 0.07
-3.2: 0.85 0.58 0.01 0.02 0.03 0.05
-3.0: 0.94 0.66 0.01 0.02 0.03 0.04
-2.8: 1.11 0.79 0.01 0.02 0.01 0.04
-2.6: 1.18 0.86 0.01 0.02 0.01 0.03
-2.4: 1.20 0.89 0.01 0.02 0.01 0.02
-2.2: 1.36 1.03 0.01 0.02 0.01 0.02
-2.0: 1.21 0.93 0.01 0.02 0.01 0.01
-1.8: 1.23 0.95 0.01 0.01 0.00 0.01
-1.6: 1.31 1.04 0.01 0.01 0.00 0.01
-1.4: 1.43 1.15 0.01 0.01 0.00 0.01
-1.2: 1.67 1.36 0.01 0.01 0.00 0.01
-1.0: 1.55 1.28 0.01 0.01 0.00 0.01
-0.8: 1.34 1.12 0.00 0.01 0.00 0.00
-0.6: 1.23 1.05 0.00 0.00 0.00 0.00
-0.4: 1.19 1.02 0.00 0.00 0.00 0.00
-0.2: 0.40 0.34 0.00 0.00 0.00 0.00
0.0: 0.34 0.29 0.00 0.00 0.00 0.00
0.2: 0.02 0.01 0.00 0.00 0.00 0.00
7.2: 0.15 0.01 0.00 0.00 0.01 0.09
7.4: 0.61 0.06 0.01 0.01 0.02 0.37
7.6: 0.88 0.09 0.01 0.01 0.03 0.55
7.8: 0.50 0.05 0.00 0.01 0.01 0.32
8.0: 0.08 0.01 0.00 0.00 0.00 0.05
8.2: 0.01 0.00 0.00 0.00 0.00 0.00
8.4: 0.15 0.01 0.07 0.01 0.00 0.02
8.6: 0.41 0.03 0.16 0.04 0.01 0.07
8.8: 0.56 0.03 0.12 0.14 0.01 0.12
9.0: 0.57 0.04 0.09 0.16 0.01 0.13
9.2: 0.43 0.03 0.08 0.10 0.02 0.10
9.4: 0.45 0.03 0.10 0.09 0.03 0.11
9.6: 0.64 0.05 0.13 0.12 0.03 0.17
9.8: 0.73 0.07 0.14 0.13 0.03 0.22
10.0: 0.67 0.07 0.17 0.11 0.02 0.16
10.2: 0.80 0.08 0.20 0.14 0.03 0.18
10.4: 0.68 0.08 0.14 0.16 0.03 0.14
10.6: 0.55 0.06 0.09 0.16 0.03 0.09
10.8: 0.49 0.06 0.07 0.17 0.02 0.07
11.0: 0.35 0.04 0.04 0.10 0.02 0.06
11.2: 0.39 0.06 0.03 0.08 0.02 0.12
11.4: 0.43 0.06 0.03 0.09 0.01 0.13
11.6: 0.48 0.08 0.03 0.09 0.02 0.15

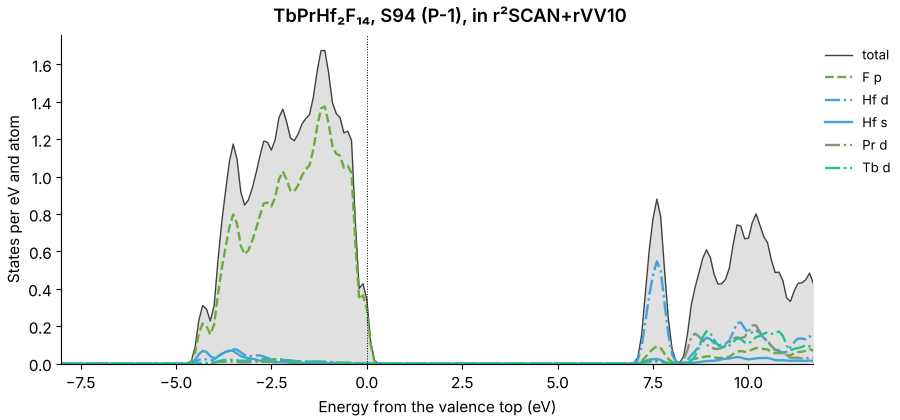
Density of states of S94, smeared by 0.1 eV. The gap on the k-mesh is 7.22 eV. The valence top has most weight on F p, and the conduction bottom on Hf d. No bands along a path were calculated for this cell of 36 atoms.
